# The electronic structure of GdMnSbO5, state by state

The nominal charges in GdMnSbO5 are Gd +3, Mn +2, Sb +5 and O -2. A search with a learned interatomic potential found its low states, of which a few were chosen to stand for the rest. The states were relaxed in DFT (VASP 6.6.1, r²SCAN+rVV10, PAW, a cutoff of 600 eV, no spin-orbit coupling and no U), keeping their symmetry. They were picked by the potential's energies, as the lowest states of the close polymorphs and of some unlike ones, with samples of the orderings, so some low states are left out. The relaxations used a coarser k-mesh than the final energies and bands. Spins started parallel, so other magnetic orders weren't tried here. A structure is given by its space group, its conventional cell in Å and degrees, and one atom of each site, with its Wyckoff position and fractional coordinates. Wave vectors and meshes refer to the primitive cell that was calculated, which isn't always the one printed. An atom's neighbours are those within 1.2 times the distance of its nearest, with each distance scaled by the two atoms' covalent radii, and any within the sum of those radii.

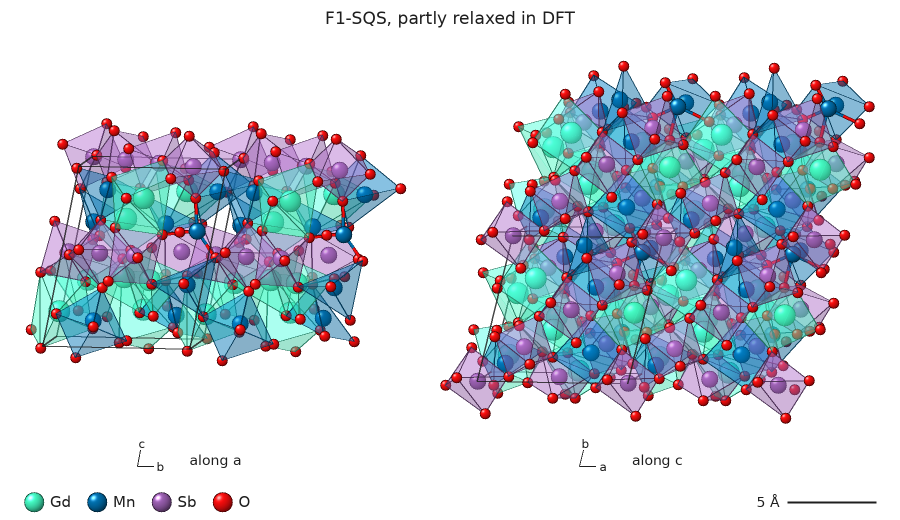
F1-SQS, partly relaxed in DFT, seen along a (left) and along c (right), with its conventional cell outlined. Polyhedra are drawn round Gd, Mn and Sb where four to nine neighbours enclose it.

Volume 12.56 Å³/atom. Energy +47.4 meV/atom above DFT's lowest, where the learned potential had +48.2 above its own lowest of these.
On the final k-mesh, 2×2×2, the largest force is 0.042 eV/Å.
The gap is 1.29 eV, and the smallest direct one 1.30 eV.
The valence top lies at k = (0.000, 0.500, 0.000) in the calculated cell's axes in the up spin, and is 66% Mn d and 30% O p. Its inverse masses along x, y and z are 0.17, -0.05 and 0.03 per electron mass.
The conduction bottom lies at k = (0.000, 0.000, 0.000) in the calculated cell's axes in the up spin, and is 29% Sb s, 29% O s, 25% O p, 7% Mn s and 3% Gd s. Its inverse masses along x, y and z are 2.75, 2.75 and 2.95 per electron mass.
The net moment's size is 96.00 μB for the 64 atoms, with O -0.01 to 0.08, Mn 4.35 to 4.41 and Gd 6.44 to 6.45 in the atoms' spheres.
The relaxation and the bands in r²SCAN+rVV10 took 30554 s on 60 CPU cores (Intel(R) Xeon(R) Processor), not counting earlier runs of it.
The density of states per eV and atom, smeared by 0.1 eV, against the energy in eV from the valence top. An orbital's share counts only what lies in the atoms' spheres. Energies with no states are left out. Columns: total, O p, Mn d, Sb p, Gd d, Gd f, up, down.
-7.8: 0.04 0.02 0.00 0.01 0.00 0.00 0.04 0.01
-7.6: 0.10 0.05 0.00 0.02 0.00 0.00 0.04 0.05
-7.4: 0.08 0.04 0.00 0.01 0.00 0.00 0.05 0.02
-7.2: 0.19 0.09 0.00 0.03 0.00 0.00 0.12 0.07
-7.0: 0.23 0.12 0.00 0.03 0.00 0.00 0.13 0.10
-6.8: 0.35 0.17 0.01 0.05 0.00 0.00 0.25 0.10
-6.6: 0.55 0.28 0.01 0.07 0.01 0.00 0.33 0.23
-6.4: 0.57 0.29 0.01 0.07 0.01 0.00 0.26 0.31
-6.2: 0.48 0.25 0.01 0.06 0.00 0.01 0.22 0.26
-6.0: 0.39 0.21 0.01 0.05 0.00 0.01 0.17 0.23
-5.8: 0.39 0.20 0.01 0.04 0.00 0.01 0.21 0.17
-5.6: 0.40 0.21 0.01 0.02 0.00 0.01 0.26 0.14
-5.4: 0.52 0.27 0.02 0.02 0.01 0.02 0.32 0.20
-5.2: 0.59 0.31 0.02 0.01 0.01 0.02 0.34 0.25
-5.0: 0.68 0.35 0.03 0.01 0.01 0.05 0.37 0.31
-4.8: 0.83 0.39 0.04 0.01 0.01 0.14 0.53 0.30
-4.6: 1.34 0.46 0.06 0.01 0.01 0.52 1.05 0.29
-4.4: 1.97 0.46 0.06 0.01 0.01 1.16 1.70 0.27
-4.2: 1.88 0.47 0.05 0.01 0.01 1.07 1.50 0.37
-4.0: 1.46 0.54 0.06 0.01 0.01 0.54 0.99 0.47
-3.8: 1.22 0.59 0.06 0.01 0.01 0.26 0.71 0.50
-3.6: 1.20 0.67 0.06 0.01 0.02 0.14 0.60 0.59
-3.4: 1.17 0.70 0.06 0.01 0.02 0.09 0.54 0.63
-3.2: 1.08 0.67 0.06 0.01 0.01 0.07 0.51 0.58
-3.0: 1.01 0.64 0.05 0.01 0.01 0.05 0.48 0.53
-2.8: 1.04 0.67 0.06 0.00 0.01 0.05 0.50 0.54
-2.6: 0.94 0.62 0.06 0.00 0.01 0.04 0.45 0.49
-2.4: 0.67 0.44 0.04 0.00 0.00 0.02 0.29 0.37
-2.2: 0.42 0.26 0.06 0.00 0.00 0.01 0.18 0.24
-2.0: 0.38 0.14 0.17 0.00 0.00 0.00 0.26 0.13
-1.8: 0.38 0.07 0.25 0.00 0.00 0.00 0.37 0.01
-1.6: 0.40 0.08 0.26 0.00 0.00 0.00 0.40 0.00
-1.4: 0.42 0.09 0.27 0.00 0.00 0.00 0.42 0.00
-1.2: 0.34 0.07 0.22 0.00 0.00 0.00 0.34 0.00
-1.0: 0.26 0.06 0.17 0.00 0.00 0.00 0.26 0.00
-0.8: 0.23 0.05 0.14 0.00 0.00 0.00 0.23 0.00
-0.6: 0.22 0.05 0.14 0.00 0.00 0.00 0.22 0.00
-0.4: 0.20 0.05 0.12 0.00 0.00 0.00 0.20 0.00
-0.2: 0.22 0.06 0.13 0.00 0.00 0.00 0.22 0.00
0.0: 0.16 0.05 0.10 0.00 0.00 0.00 0.16 0.00
0.2: 0.01 0.00 0.01 0.00 0.00 0.00 0.01 0.00
1.2: 0.01 0.00 0.00 0.00 0.00 0.00 0.01 0.00
1.6: 0.01 0.00 0.00 0.00 0.00 0.00 0.00 0.01
2.0: 0.02 0.01 0.00 0.00 0.00 0.00 0.01 0.01
2.2: 0.08 0.02 0.00 0.00 0.00 0.01 0.03 0.05
2.4: 0.18 0.03 0.01 0.00 0.00 0.06 0.05 0.13
2.6: 0.64 0.03 0.03 0.00 0.01 0.46 0.03 0.61
2.8: 1.83 0.04 0.05 0.00 0.01 1.56 0.07 1.77
3.0: 1.65 0.06 0.05 0.00 0.02 1.37 0.10 1.56
3.2: 0.79 0.06 0.10 0.00 0.02 0.46 0.10 0.69
3.4: 0.55 0.06 0.18 0.00 0.02 0.15 0.09 0.46
3.6: 0.56 0.06 0.27 0.00 0.02 0.05 0.09 0.47
3.8: 0.57 0.05 0.30 0.01 0.03 0.02 0.11 0.45
4.0: 0.61 0.06 0.31 0.01 0.04 0.01 0.15 0.46
4.2: 0.61 0.06 0.29 0.01 0.06 0.01 0.19 0.43
4.4: 0.53 0.06 0.21 0.01 0.07 0.01 0.21 0.32
4.6: 0.54 0.06 0.20 0.01 0.07 0.01 0.21 0.33
4.8: 0.54 0.06 0.19 0.01 0.08 0.00 0.21 0.33
5.0: 0.40 0.05 0.09 0.01 0.08 0.00 0.20 0.19
5.2: 0.42 0.05 0.05 0.01 0.11 0.00 0.24 0.18
5.4: 0.43 0.05 0.04 0.01 0.12 0.00 0.24 0.19
5.6: 0.44 0.05 0.03 0.02 0.12 0.00 0.21 0.22
5.8: 0.42 0.05 0.03 0.02 0.12 0.00 0.21 0.22
6.0: 0.41 0.05 0.02 0.02 0.11 0.00 0.19 0.22
6.2: 0.48 0.06 0.02 0.03 0.13 0.00 0.23 0.25
6.4: 0.46 0.06 0.02 0.02 0.13 0.00 0.22 0.24
6.6: 0.45 0.06 0.02 0.03 0.12 0.00 0.21 0.24
6.8: 0.47 0.06 0.02 0.03 0.12 0.00 0.23 0.24
7.0: 0.41 0.06 0.01 0.03 0.11 0.00 0.21 0.20
7.2: 0.39 0.06 0.01 0.03 0.10 0.00 0.18 0.20
7.4: 0.44 0.07 0.01 0.04 0.11 0.00 0.22 0.22
7.6: 0.47 0.07 0.01 0.05 0.11 0.00 0.22 0.25
7.8: 0.41 0.07 0.01 0.05 0.09 0.00 0.20 0.22
8.0: 0.41 0.07 0.01 0.05 0.09 0.00 0.20 0.21
8.2: 0.41 0.07 0.01 0.05 0.08 0.00 0.19 0.21
8.4: 0.45 0.08 0.01 0.06 0.09 0.00 0.20 0.25
8.6: 0.39 0.07 0.01 0.05 0.08 0.00 0.18 0.22
8.8: 0.39 0.07 0.01 0.05 0.07 0.00 0.16 0.23
9.0: 0.39 0.07 0.01 0.06 0.06 0.00 0.19 0.20
9.2: 0.36 0.07 0.01 0.05 0.05 0.00 0.18 0.18
9.4: 0.35 0.07 0.01 0.05 0.05 0.00 0.16 0.19
9.6: 0.35 0.07 0.01 0.05 0.04 0.00 0.15 0.20
9.8: 0.37 0.07 0.01 0.06 0.04 0.00 0.17 0.20

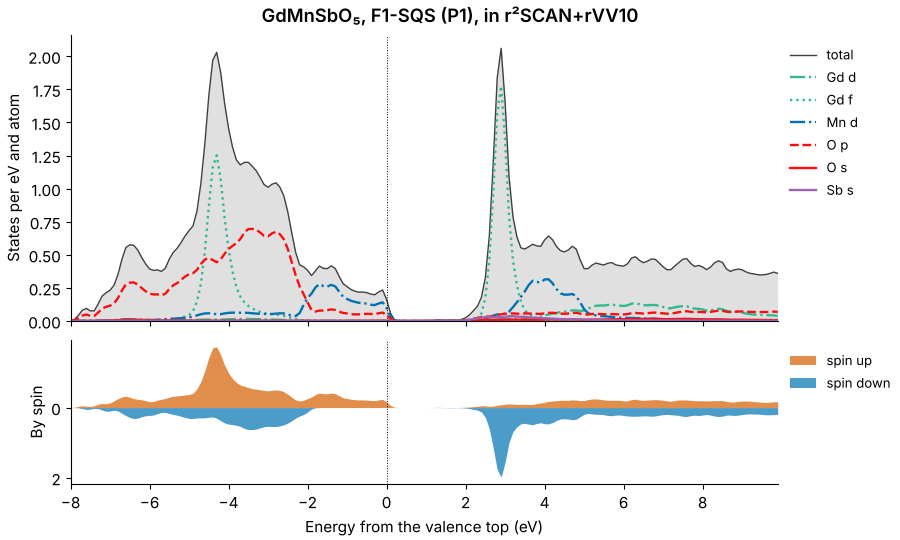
Density of states of F1-SQS, smeared by 0.1 eV. The gap on the k-mesh is 1.29 eV. The valence top has most weight on Mn d, and the conduction bottom on Sb s. No bands along a path were calculated for this cell of 64 atoms.

F2-1, one ordering of polymorph F2, has 32 atoms in the cell that was calculated.
Its relaxation, from the learned potential's structure, with the volume in Å³/atom, the pressure in GPa, the largest force in eV/Å and the energy in meV/atom above the last step's:
11.989 +2.16 0.466 +2.32
12.065 +0.17 0.129 -0.09
12.132 -0.70 0.162 +0.64
12.094 -0.08 0.122 +0.13
12.071 +0.28 0.081 0.00
The relaxation didn't finish. Its last structure:
P21/c; a 5.402, b 5.679, c 13.578, α 90.0, β 112.1, γ 90.0
Gd 4e 0.226 0.763 0.748
Mn 4e 0.925 0.803 0.921
Sb 4e 0.407 0.184 0.408
O 4e 0.628 0.632 0.244
O 4e 0.749 0.335 0.431
O 4e 0.415 0.150 0.557
O 4e 0.077 0.977 0.361
O 4e 0.833 0.546 0.636
Gd has 8 O at 2.27–2.70 Å; Mn has 6 O at 2.09–2.36 Å; Sb has 6 O at 1.95–2.10 Å.
By those neighbours, the Gd polyhedra share corners and edges with one another and form sheets; the Mn polyhedra share edges with one another and form isolated groups; the Sb polyhedra share edges with one another and form isolated groups. All the bonds between cations and anions together form a three-dimensional network.

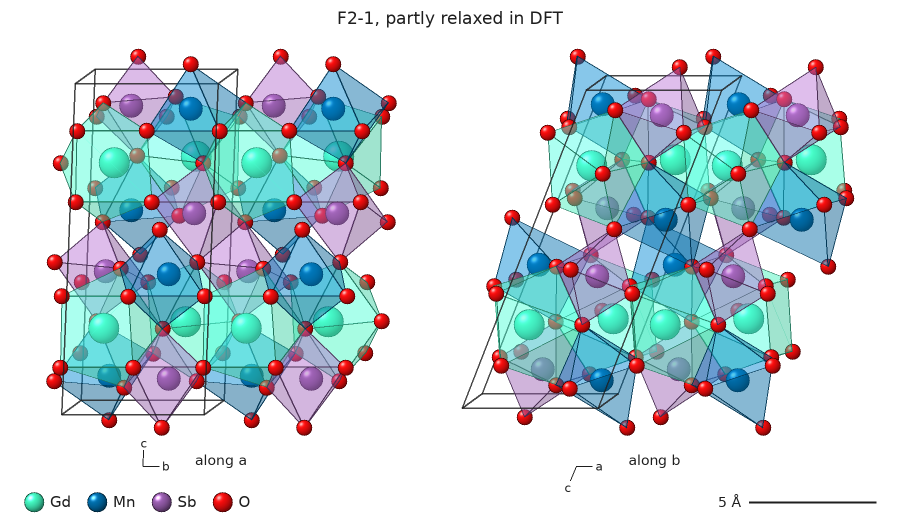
F2-1, partly relaxed in DFT, seen along a (left) and along b (right), with its conventional cell outlined. Polyhedra are drawn round Gd, Mn and Sb.

Volume 12.07 Å³/atom. Energy +2.3 meV/atom above DFT's lowest, where the learned potential had 0.0 above its own lowest of these.
On the final k-mesh, 4×4×2, the largest force is 0.054 eV/Å.
The gap is 1.18 eV, and direct to within 0.005 eV.
The valence top lies at B in the up spin, and is 66% Mn d and 29% O p. Its inverse masses along x, y and z are -0.01, 0.46 and 0.03 per electron mass.
The conduction bottom lies at Γ in the up spin, and is 31% Sb s, 28% O p, 26% O s and 7% Mn s. Its inverse masses along x, y and z are 2.89, 2.81 and 2.75 per electron mass.
The net moment's size is 48.00 μB for the 32 atoms, with O 0.02 to 0.06, Mn 4.39 and Gd 6.44 in the atoms' spheres.
The relaxation and the bands in r²SCAN+rVV10 took 19243 s on 16 CPU cores (AMD EPYC).
The bands nearest the valence top, in eV from it, for the up spin:
Γ: -0.54 -0.36 -0.36 -0.33 -0.07 -0.05 -0.04 0.00 1.18 2.53 3.03 3.12 4.49 4.66 4.91 4.94
Z: -0.51 -0.51 -0.41 -0.41 -0.31 -0.31 -0.15 -0.15 2.77 2.77 3.27 3.27 5.03 5.03 5.06 5.06
D: -0.50 -0.50 -0.34 -0.34 -0.30 -0.30 -0.26 -0.26 2.78 2.78 3.24 3.24 5.02 5.02 5.08 5.08
B: -0.50 -0.50 -0.28 -0.28 -0.07 -0.07 0.00 0.00 1.75 1.75 3.14 3.14 4.71 4.71 5.03 5.03
A: -0.48 -0.48 -0.30 -0.30 -0.19 -0.19 -0.12 -0.12 2.84 2.84 3.06 3.06 4.42 4.42 4.78 4.78
E: -0.69 -0.69 -0.30 -0.30 -0.22 -0.22 -0.09 -0.09 3.33 3.33 3.54 3.54 4.85 4.85 4.92 4.92
C_2: -0.69 -0.69 -0.42 -0.42 -0.14 -0.14 -0.09 -0.09 3.25 3.25 3.64 3.64 4.80 4.80 4.95 4.95
Y_2: -0.67 -0.40 -0.35 -0.21 -0.19 -0.19 -0.14 -0.08 2.72 3.00 3.04 3.06 4.34 4.49 4.69 4.75
0.5 of the way from Γ to Z: -0.53 -0.46 -0.34 -0.27 -0.26 -0.17 -0.17 -0.07 1.83 2.73 3.14 3.29 4.63 4.73 4.99 5.02
0.5 of the way from Z to D: -0.51 -0.51 -0.39 -0.39 -0.31 -0.31 -0.19 -0.19 2.78 2.78 3.26 3.26 5.02 5.02 5.09 5.09
0.5 of the way from D to B: -0.46 -0.46 -0.35 -0.35 -0.20 -0.20 -0.11 -0.11 2.20 2.20 3.26 3.26 4.80 4.80 5.08 5.08
0.5 of the way from B to Γ: -0.55 -0.42 -0.32 -0.29 -0.07 -0.06 -0.02 0.00 1.34 2.25 3.11 3.13 4.55 4.79 4.87 4.94
0.5 of the way from Γ to A: -0.52 -0.49 -0.41 -0.22 -0.15 -0.11 -0.06 -0.01 1.91 2.76 3.06 3.06 4.37 4.61 4.70 5.09
0.5 of the way from A to E: -0.57 -0.57 -0.30 -0.30 -0.24 -0.24 -0.11 -0.11 3.08 3.08 3.31 3.31 4.57 4.57 4.89 4.89
0.5 of the way from E to Z: -0.59 -0.59 -0.36 -0.36 -0.21 -0.21 -0.16 -0.16 3.02 3.02 3.46 3.46 4.89 4.89 5.01 5.01
0.5 of the way from Z to C_2: -0.56 -0.56 -0.39 -0.39 -0.24 -0.24 -0.15 -0.15 3.00 3.00 3.48 3.48 4.91 4.91 4.98 4.98
0.5 of the way from C_2 to Y_2: -0.71 -0.51 -0.35 -0.32 -0.25 -0.15 -0.15 -0.07 2.99 3.10 3.31 3.42 4.54 4.61 4.82 4.86
0.5 of the way from Y_2 to Γ: -0.58 -0.40 -0.38 -0.23 -0.16 -0.11 -0.04 -0.03 1.97 2.62 3.08 3.09 4.44 4.54 4.76 5.06
The bands nearest the valence top, in eV from it, for the down spin:
Γ: -2.67 -2.61 -2.52 -2.47 -2.46 -2.39 -2.27 -2.20 1.49 2.24 2.73 2.75 3.04 3.06 3.06 3.07
Z: -2.60 -2.60 -2.55 -2.55 -2.42 -2.42 -2.25 -2.25 2.35 2.35 2.88 2.88 3.07 3.07 3.09 3.09
D: -2.60 -2.60 -2.59 -2.59 -2.38 -2.38 -2.25 -2.25 2.37 2.37 2.85 2.85 3.08 3.08 3.08 3.08
B: -2.66 -2.66 -2.55 -2.55 -2.43 -2.43 -2.32 -2.32 1.93 1.93 2.70 2.70 3.05 3.05 3.06 3.06
A: -2.51 -2.51 -2.47 -2.47 -2.32 -2.32 -2.14 -2.14 2.35 2.35 2.88 2.88 3.02 3.02 3.07 3.07
E: -2.58 -2.58 -2.50 -2.50 -2.41 -2.41 -2.22 -2.22 2.24 2.24 2.60 2.60 3.09 3.09 3.09 3.09
C_2: -2.55 -2.55 -2.51 -2.51 -2.43 -2.43 -2.22 -2.22 2.25 2.25 2.62 2.62 3.07 3.07 3.10 3.10
Y_2: -2.55 -2.52 -2.47 -2.47 -2.29 -2.29 -2.22 -2.14 2.31 2.48 2.72 2.91 3.02 3.04 3.05 3.07
0.5 of the way from Γ to Z: -2.66 -2.62 -2.57 -2.47 -2.46 -2.39 -2.38 -2.22 1.90 2.34 2.83 2.83 3.06 3.07 3.07 3.09
0.5 of the way from Z to D: -2.61 -2.61 -2.56 -2.56 -2.40 -2.40 -2.25 -2.25 2.36 2.36 2.87 2.87 3.07 3.07 3.09 3.09
0.5 of the way from D to B: -2.60 -2.60 -2.56 -2.56 -2.45 -2.45 -2.26 -2.26 2.17 2.17 2.79 2.79 3.06 3.06 3.08 3.08
0.5 of the way from B to Γ: -2.67 -2.62 -2.55 -2.47 -2.42 -2.40 -2.29 -2.29 1.62 2.17 2.72 2.72 3.05 3.06 3.06 3.07
0.5 of the way from Γ to A: -2.62 -2.58 -2.57 -2.54 -2.44 -2.35 -2.23 -2.18 1.94 2.31 2.77 2.81 3.04 3.05 3.05 3.07
0.5 of the way from A to E: -2.64 -2.64 -2.44 -2.44 -2.35 -2.35 -2.16 -2.16 2.29 2.29 2.73 2.73 3.06 3.06 3.09 3.09
0.5 of the way from E to Z: -2.63 -2.63 -2.46 -2.46 -2.42 -2.42 -2.24 -2.24 2.28 2.28 2.76 2.76 3.08 3.08 3.10 3.10
0.5 of the way from Z to C_2: -2.61 -2.61 -2.48 -2.48 -2.42 -2.42 -2.23 -2.23 2.28 2.28 2.76 2.76 3.08 3.08 3.10 3.10
0.5 of the way from C_2 to Y_2: -2.61 -2.55 -2.53 -2.52 -2.37 -2.29 -2.19 -2.16 2.25 2.40 2.70 2.73 3.06 3.06 3.07 3.10
0.5 of the way from Y_2 to Γ: -2.66 -2.65 -2.52 -2.50 -2.43 -2.39 -2.25 -2.20 2.00 2.32 2.73 2.82 3.04 3.04 3.06 3.07
The density of states per eV and atom, smeared by 0.1 eV, against the energy in eV from the valence top. An orbital's share counts only what lies in the atoms' spheres. Energies with no states are left out. Columns: total, O p, Mn d, Sb p, Gd d, Gd f, up, down.
-7.6: 0.02 0.01 0.00 0.00 0.00 0.00 0.02 0.00
-7.4: 0.09 0.04 0.00 0.01 0.00 0.00 0.08 0.01
-7.2: 0.32 0.16 0.00 0.05 0.00 0.00 0.24 0.08
-7.0: 0.53 0.26 0.01 0.08 0.00 0.00 0.28 0.24
-6.8: 0.47 0.24 0.01 0.07 0.00 0.00 0.22 0.25
-6.6: 0.43 0.22 0.01 0.06 0.00 0.00 0.19 0.23
-6.4: 0.45 0.23 0.01 0.06 0.00 0.00 0.28 0.17
-6.2: 0.47 0.25 0.01 0.07 0.00 0.00 0.23 0.24
-6.0: 0.39 0.21 0.01 0.05 0.00 0.00 0.13 0.26
-5.8: 0.29 0.15 0.01 0.03 0.00 0.00 0.17 0.12
-5.6: 0.35 0.19 0.01 0.02 0.00 0.01 0.18 0.17
-5.4: 0.37 0.19 0.01 0.01 0.00 0.01 0.25 0.12
-5.2: 0.45 0.24 0.01 0.01 0.00 0.01 0.25 0.20
-5.0: 0.60 0.32 0.03 0.01 0.01 0.02 0.38 0.22
-4.8: 0.69 0.36 0.04 0.01 0.01 0.04 0.46 0.23
-4.6: 0.96 0.49 0.06 0.01 0.01 0.11 0.63 0.33
-4.4: 1.26 0.54 0.06 0.01 0.01 0.34 0.89 0.37
-4.2: 1.62 0.53 0.06 0.01 0.01 0.73 1.25 0.38
-4.0: 2.22 0.52 0.05 0.01 0.01 1.35 1.79 0.43
-3.8: 1.67 0.51 0.05 0.01 0.01 0.85 1.21 0.47
-3.6: 1.10 0.56 0.04 0.01 0.01 0.22 0.56 0.54
-3.4: 1.19 0.66 0.05 0.01 0.02 0.17 0.60 0.59
-3.2: 1.27 0.74 0.05 0.01 0.02 0.15 0.66 0.61
-3.0: 1.21 0.75 0.05 0.01 0.02 0.11 0.60 0.61
-2.8: 1.07 0.68 0.05 0.00 0.01 0.07 0.56 0.51
-2.6: 1.16 0.76 0.06 0.00 0.01 0.06 0.59 0.57
-2.4: 0.84 0.57 0.04 0.00 0.01 0.03 0.36 0.48
-2.2: 0.33 0.24 0.01 0.00 0.00 0.01 0.07 0.27
-2.0: 0.15 0.04 0.08 0.00 0.00 0.00 0.12 0.03
-1.8: 0.26 0.04 0.18 0.00 0.00 0.00 0.26 0.00
-1.6: 0.54 0.09 0.38 0.00 0.00 0.00 0.54 0.00
-1.4: 0.62 0.11 0.43 0.00 0.00 0.00 0.62 0.00
-1.2: 0.33 0.06 0.23 0.00 0.00 0.00 0.33 0.00
-1.0: 0.01 0.00 0.01 0.00 0.00 0.00 0.01 0.00
-0.8: 0.03 0.01 0.02 0.00 0.00 0.00 0.03 0.00
-0.6: 0.17 0.04 0.11 0.00 0.00 0.00 0.17 0.00
-0.4: 0.38 0.09 0.24 0.00 0.00 0.00 0.38 0.00
-0.2: 0.46 0.11 0.29 0.00 0.00 0.00 0.46 0.00
0.0: 0.20 0.05 0.13 0.00 0.00 0.00 0.20 0.00
0.2: 0.01 0.00 0.00 0.00 0.00 0.00 0.01 0.00
1.6: 0.01 0.00 0.00 0.00 0.00 0.00 0.00 0.00
1.8: 0.03 0.01 0.00 0.00 0.00 0.00 0.02 0.01
2.0: 0.06 0.01 0.00 0.00 0.00 0.00 0.01 0.04
2.2: 0.16 0.04 0.02 0.00 0.00 0.01 0.03 0.13
2.4: 0.15 0.04 0.02 0.00 0.00 0.01 0.03 0.12
2.6: 0.13 0.03 0.02 0.00 0.00 0.02 0.04 0.10
2.8: 0.27 0.05 0.03 0.00 0.00 0.07 0.06 0.20
3.0: 1.10 0.06 0.05 0.00 0.01 0.84 0.13 0.97
3.2: 2.65 0.08 0.08 0.00 0.02 2.27 0.15 2.50
3.4: 1.05 0.07 0.08 0.00 0.01 0.76 0.11 0.94
3.6: 0.37 0.03 0.17 0.00 0.00 0.09 0.03 0.34
3.8: 0.50 0.03 0.32 0.00 0.01 0.05 0.00 0.49
4.0: 0.50 0.03 0.34 0.00 0.00 0.03 0.00 0.50
4.2: 0.29 0.02 0.20 0.00 0.00 0.01 0.00 0.28
4.4: 0.31 0.02 0.19 0.00 0.02 0.00 0.05 0.26
4.6: 0.42 0.03 0.19 0.01 0.05 0.00 0.14 0.28
4.8: 0.57 0.04 0.28 0.02 0.06 0.00 0.18 0.39
5.0: 0.67 0.06 0.28 0.03 0.09 0.00 0.29 0.39
5.2: 0.39 0.04 0.10 0.02 0.08 0.00 0.23 0.15
5.4: 0.29 0.03 0.02 0.01 0.08 0.00 0.24 0.05
5.6: 0.46 0.05 0.02 0.03 0.14 0.00 0.29 0.17
5.8: 0.52 0.06 0.03 0.03 0.14 0.00 0.29 0.23
6.0: 0.53 0.06 0.03 0.03 0.15 0.00 0.28 0.25
6.2: 0.47 0.05 0.02 0.02 0.14 0.00 0.24 0.23
6.4: 0.44 0.05 0.02 0.03 0.12 0.00 0.20 0.23
6.6: 0.50 0.06 0.02 0.03 0.14 0.00 0.22 0.28
6.8: 0.56 0.07 0.02 0.04 0.16 0.00 0.26 0.29
7.0: 0.59 0.08 0.02 0.04 0.18 0.00 0.29 0.30
7.2: 0.48 0.07 0.01 0.04 0.14 0.00 0.25 0.24
7.4: 0.48 0.08 0.01 0.03 0.13 0.00 0.25 0.24
7.6: 0.43 0.07 0.01 0.04 0.11 0.00 0.18 0.25
7.8: 0.49 0.08 0.01 0.04 0.12 0.00 0.21 0.28
8.0: 0.51 0.09 0.01 0.06 0.12 0.00 0.22 0.29
8.2: 0.41 0.07 0.01 0.05 0.09 0.00 0.21 0.21
8.4: 0.42 0.08 0.01 0.05 0.09 0.00 0.17 0.25
8.6: 0.41 0.08 0.01 0.07 0.07 0.00 0.19 0.21
8.8: 0.40 0.08 0.01 0.07 0.07 0.00 0.20 0.20
9.0: 0.41 0.08 0.01 0.06 0.07 0.00 0.17 0.24
9.2: 0.41 0.08 0.01 0.07 0.07 0.00 0.14 0.27
9.4: 0.42 0.08 0.01 0.08 0.07 0.00 0.17 0.25
9.6: 0.27 0.06 0.00 0.05 0.03 0.00 0.11 0.16

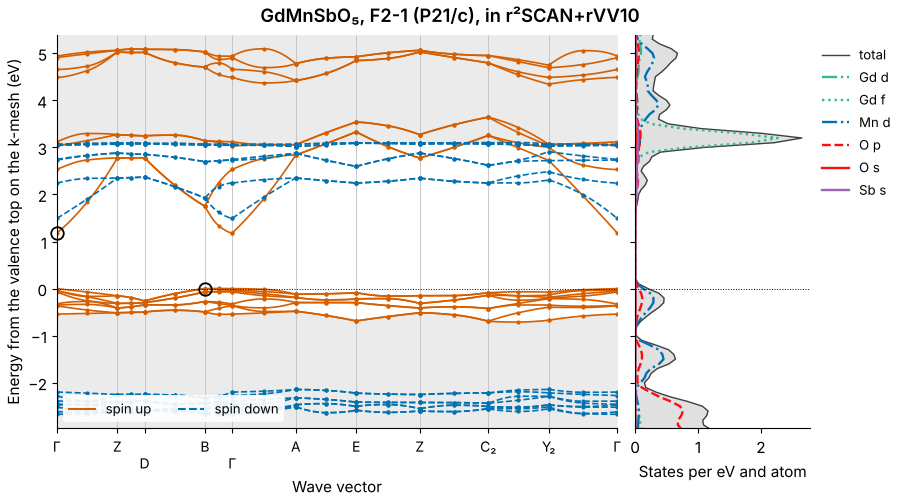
Bands and density of states of F2-1, in its cell of 32 atoms. The gap is 1.18 eV and direct to within 0.005 eV. The valence top lies at B with most weight on Mn d, and the conduction bottom at Γ with most on Sb s. Dots are calculated levels and lines join them in order of energy; only 16 bands round the valence top were kept for each spin, and any others lie in the grey areas. Rings mark the band edges.

S125, an ordered state, has 32 atoms in the cell that was calculated.
Its relaxation, from the learned potential's structure, with the volume in Å³/atom, the pressure in GPa, the largest force in eV/Å and the energy in meV/atom above the last step's:
12.553 +1.87 0.393 +1.60
12.640 +0.19 0.168 -0.15
12.716 -0.75 0.185 +0.48
12.675 -0.10 0.160 +0.24
12.624 +0.61 0.135 0.00
The relaxation didn't finish. Its last structure:
P21/c; a 9.796, b 5.450, c 7.581, α 90.0, β 92.0, γ 90.0
Gd 4e 0.112 0.739 0.884
Mn 4e 0.486 0.738 0.105
Sb 4e 0.747 0.777 0.884
O 4e 0.874 0.998 0.354
O 4e 0.913 0.982 0.877
O 4e 0.673 0.428 0.497
O 4e 0.437 0.132 0.653
O 4e 0.269 0.117 0.371
Gd has 8 O at 2.32–2.66 Å; Mn has 4 O at 2.00–2.20 Å; Sb has 6 O at 1.97–2.07 Å.
By those neighbours, the Gd polyhedra share edges with one another and form sheets; the Mn polyhedra share corners and edges with one another and form sheets; the Sb polyhedra share corners with one another and form chains. All the bonds between cations and anions together form a three-dimensional network.

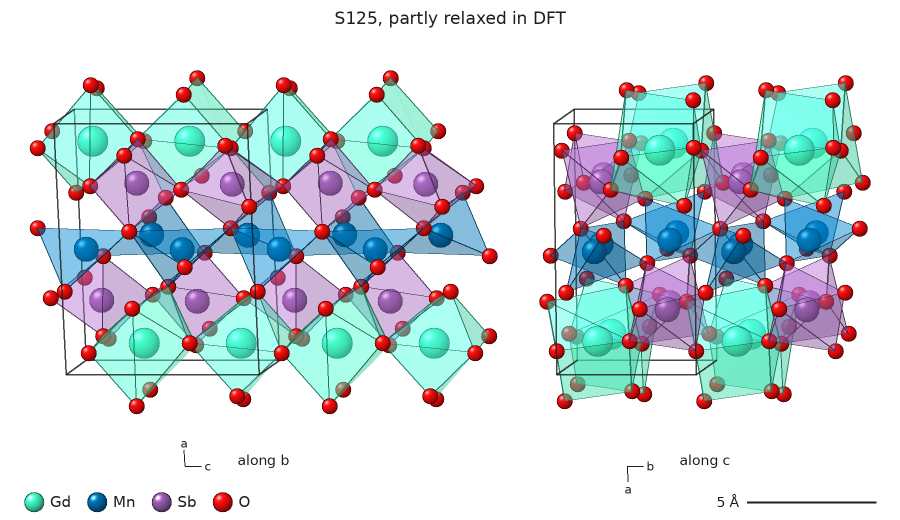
S125, partly relaxed in DFT, seen along b (left) and along c (right), with its conventional cell outlined. Polyhedra are drawn round Gd, Mn and Sb.

Volume 12.64 Å³/atom. Energy +32.3 meV/atom above DFT's lowest, where the learned potential had +25.2 above its own lowest of these.
On the final k-mesh, 4×3×3, the largest force is 0.046 eV/Å.
The gap is 1.23 eV, and the smallest direct one 1.25 eV.
The valence top lies at Y_2 in the up spin, and is 63% Mn d and 32% O p. Its inverse masses along x, y and z are 0.10, 0.15 and 0.13 per electron mass.
The conduction bottom lies at Γ in the up spin, and is 30% O p, 29% Sb s, 26% O s, 5% Mn s and 4% Mn d. Its inverse masses along x, y and z are 2.74, 2.83 and 2.46 per electron mass.
The net moment's size is 48.00 μB for the 32 atoms, with O -0.01 to 0.10, Mn 4.37 and Gd 6.44 in the atoms' spheres.
The relaxation and the bands in r²SCAN+rVV10 took 18598 s on 16 CPU cores (AMD EPYC).
The bands nearest the valence top, in eV from it, for the up spin:
Γ: -0.78 -0.54 -0.49 -0.25 -0.24 -0.21 -0.13 -0.02 1.24 2.48 3.19 3.36 4.07 4.10 4.24 4.71
Z: -0.67 -0.67 -0.54 -0.54 -0.25 -0.25 -0.09 -0.09 2.87 2.87 3.84 3.84 3.94 3.94 4.40 4.40
D: -0.64 -0.64 -0.51 -0.51 -0.14 -0.14 -0.12 -0.12 3.27 3.27 3.31 3.31 4.05 4.05 4.15 4.15
B: -0.75 -0.75 -0.24 -0.24 -0.19 -0.19 -0.02 -0.02 2.40 2.40 2.65 2.65 4.32 4.32 4.44 4.44
A: -0.78 -0.78 -0.23 -0.23 -0.20 -0.20 -0.03 -0.03 2.29 2.29 2.96 2.96 3.90 3.90 4.40 4.40
E: -0.61 -0.61 -0.49 -0.49 -0.16 -0.16 -0.15 -0.15 3.31 3.31 3.31 3.31 4.05 4.05 4.15 4.15
C_2: -0.65 -0.65 -0.56 -0.56 -0.27 -0.27 -0.12 -0.12 2.96 2.96 3.88 3.88 3.93 3.93 4.39 4.39
Y_2: -0.80 -0.57 -0.49 -0.30 -0.23 -0.22 -0.12 0.01 1.79 2.32 3.27 3.31 3.49 4.04 4.22 4.65
0.5 of the way from Γ to Z: -0.69 -0.56 -0.54 -0.41 -0.27 -0.21 -0.12 -0.03 1.93 2.74 3.41 3.48 4.12 4.13 4.30 4.67
0.5 of the way from Z to D: -0.66 -0.66 -0.50 -0.50 -0.21 -0.21 -0.09 -0.09 2.97 2.97 3.72 3.72 3.97 3.97 4.23 4.23
0.5 of the way from D to B: -0.73 -0.73 -0.36 -0.36 -0.17 -0.17 -0.06 -0.06 2.73 2.73 2.94 2.94 4.19 4.19 4.40 4.40
0.5 of the way from B to Γ: -0.78 -0.74 -0.31 -0.26 -0.24 -0.14 -0.10 -0.01 1.60 2.50 2.96 3.18 4.17 4.22 4.34 4.39
0.5 of the way from Γ to A: -0.81 -0.74 -0.32 -0.27 -0.23 -0.15 -0.11 -0.02 1.71 2.53 2.95 3.20 3.84 4.20 4.35 4.35
0.5 of the way from A to E: -0.72 -0.72 -0.36 -0.36 -0.16 -0.16 -0.09 -0.09 2.67 2.67 3.16 3.16 4.00 4.00 4.41 4.41
0.5 of the way from E to Z: -0.65 -0.65 -0.51 -0.51 -0.22 -0.22 -0.12 -0.12 2.99 2.99 3.74 3.74 3.98 3.98 4.23 4.23
0.5 of the way from Z to C_2: -0.66 -0.66 -0.55 -0.55 -0.26 -0.26 -0.10 -0.10 2.91 2.91 3.86 3.86 3.94 3.94 4.39 4.39
0.5 of the way from C_2 to Y_2: -0.72 -0.59 -0.57 -0.41 -0.31 -0.21 -0.11 -0.04 2.26 2.71 3.44 3.47 3.78 4.08 4.27 4.61
0.5 of the way from Y_2 to Γ: -0.79 -0.55 -0.49 -0.28 -0.24 -0.21 -0.13 -0.01 1.47 2.44 3.22 3.34 3.74 4.07 4.24 4.68
The bands nearest the valence top, in eV from it, for the down spin:
Γ: -2.60 -2.52 -2.41 -2.40 -2.37 -2.19 -2.09 -2.04 1.48 2.21 2.66 2.80 2.80 2.80 2.84 2.84
Z: -2.73 -2.73 -2.41 -2.41 -2.21 -2.21 -2.00 -2.00 2.53 2.53 2.74 2.74 2.81 2.81 2.85 2.85
D: -2.72 -2.72 -2.39 -2.39 -2.28 -2.28 -2.03 -2.03 2.68 2.68 2.71 2.71 2.82 2.82 2.84 2.84
B: -2.48 -2.48 -2.46 -2.46 -2.28 -2.28 -2.06 -2.06 2.36 2.36 2.53 2.53 2.83 2.83 2.84 2.84
A: -2.49 -2.49 -2.42 -2.42 -2.31 -2.31 -2.02 -2.02 2.29 2.29 2.67 2.67 2.82 2.82 2.84 2.84
E: -2.77 -2.77 -2.36 -2.36 -2.35 -2.35 -2.05 -2.05 2.71 2.71 2.72 2.72 2.79 2.79 2.85 2.85
C_2: -2.71 -2.71 -2.37 -2.37 -2.31 -2.31 -1.99 -1.99 2.56 2.56 2.73 2.73 2.82 2.82 2.86 2.86
Y_2: -2.62 -2.58 -2.46 -2.41 -2.31 -2.20 -2.11 -2.06 1.82 2.15 2.74 2.77 2.81 2.82 2.83 2.84
0.5 of the way from Γ to Z: -2.69 -2.62 -2.49 -2.39 -2.29 -2.24 -2.05 -2.03 1.99 2.40 2.70 2.76 2.82 2.82 2.84 2.86
0.5 of the way from Z to D: -2.74 -2.74 -2.40 -2.40 -2.25 -2.25 -2.02 -2.02 2.59 2.59 2.75 2.75 2.81 2.81 2.84 2.84
0.5 of the way from D to B: -2.61 -2.61 -2.46 -2.46 -2.30 -2.30 -2.04 -2.04 2.54 2.54 2.64 2.64 2.82 2.82 2.85 2.85
0.5 of the way from B to Γ: -2.52 -2.50 -2.46 -2.43 -2.35 -2.21 -2.08 -2.06 1.81 2.28 2.60 2.76 2.81 2.81 2.85 2.85
0.5 of the way from Γ to A: -2.54 -2.51 -2.46 -2.44 -2.35 -2.21 -2.06 -2.03 1.88 2.31 2.69 2.71 2.81 2.82 2.85 2.85
0.5 of the way from A to E: -2.61 -2.61 -2.46 -2.46 -2.33 -2.33 -2.03 -2.03 2.50 2.50 2.72 2.72 2.80 2.80 2.85 2.85
0.5 of the way from E to Z: -2.74 -2.74 -2.39 -2.39 -2.28 -2.28 -2.02 -2.02 2.60 2.60 2.75 2.75 2.81 2.81 2.85 2.85
0.5 of the way from Z to C_2: -2.71 -2.71 -2.40 -2.40 -2.25 -2.25 -2.00 -2.00 2.55 2.55 2.74 2.74 2.81 2.81 2.85 2.85
0.5 of the way from C_2 to Y_2: -2.66 -2.58 -2.48 -2.33 -2.32 -2.31 -2.07 -2.00 2.16 2.41 2.73 2.77 2.81 2.82 2.84 2.85
0.5 of the way from Y_2 to Γ: -2.61 -2.50 -2.47 -2.42 -2.33 -2.19 -2.11 -2.05 1.63 2.19 2.69 2.79 2.81 2.81 2.83 2.84
The density of states per eV and atom, smeared by 0.1 eV, against the energy in eV from the valence top. An orbital's share counts only what lies in the atoms' spheres. Energies with no states are left out. Columns: total, O p, Mn d, Sb p, Gd d, Gd f, up, down.
-7.8: 0.04 0.02 0.00 0.01 0.00 0.00 0.03 0.01
-7.6: 0.13 0.07 0.00 0.03 0.00 0.00 0.06 0.07
-7.4: 0.04 0.02 0.00 0.01 0.00 0.00 0.01 0.03
-7.0: 0.12 0.06 0.00 0.02 0.00 0.00 0.12 0.00
-6.8: 0.48 0.23 0.01 0.06 0.00 0.00 0.36 0.11
-6.6: 0.59 0.30 0.01 0.08 0.01 0.00 0.31 0.28
-6.4: 0.63 0.32 0.01 0.08 0.01 0.00 0.32 0.31
-6.2: 0.61 0.31 0.01 0.08 0.00 0.01 0.28 0.33
-6.0: 0.48 0.25 0.01 0.05 0.00 0.00 0.23 0.26
-5.8: 0.29 0.15 0.01 0.03 0.00 0.00 0.13 0.16
-5.6: 0.35 0.18 0.01 0.02 0.00 0.01 0.19 0.16
-5.4: 0.50 0.26 0.03 0.02 0.00 0.01 0.35 0.15
-5.2: 0.58 0.30 0.04 0.01 0.00 0.02 0.40 0.19
-5.0: 0.67 0.35 0.03 0.01 0.01 0.03 0.36 0.30
-4.8: 0.78 0.39 0.03 0.01 0.01 0.09 0.44 0.34
-4.6: 1.16 0.46 0.04 0.01 0.01 0.36 0.81 0.35
-4.4: 1.83 0.46 0.05 0.01 0.01 1.03 1.53 0.30
-4.2: 2.38 0.47 0.04 0.01 0.01 1.57 1.98 0.39
-4.0: 1.45 0.51 0.05 0.01 0.01 0.60 1.06 0.39
-3.8: 1.04 0.54 0.05 0.01 0.01 0.18 0.62 0.42
-3.6: 1.14 0.67 0.05 0.01 0.01 0.10 0.61 0.54
-3.4: 1.18 0.74 0.05 0.01 0.01 0.06 0.51 0.67
-3.2: 1.14 0.73 0.04 0.01 0.01 0.05 0.47 0.67
-3.0: 0.99 0.65 0.04 0.01 0.01 0.04 0.45 0.54
-2.8: 0.89 0.59 0.04 0.00 0.01 0.04 0.40 0.49
-2.6: 0.78 0.51 0.04 0.00 0.01 0.04 0.40 0.38
-2.4: 0.71 0.48 0.03 0.00 0.01 0.03 0.30 0.41
-2.2: 0.48 0.30 0.05 0.00 0.00 0.02 0.22 0.26
-2.0: 0.63 0.29 0.21 0.00 0.00 0.02 0.40 0.23
-1.8: 0.32 0.08 0.19 0.00 0.00 0.01 0.30 0.02
-1.6: 0.41 0.05 0.31 0.00 0.00 0.00 0.41 0.00
-1.4: 0.33 0.05 0.24 0.00 0.00 0.00 0.33 0.00
-1.2: 0.32 0.07 0.21 0.00 0.00 0.00 0.32 0.00
-1.0: 0.24 0.05 0.16 0.00 0.00 0.00 0.24 0.00
-0.8: 0.21 0.05 0.14 0.00 0.00 0.00 0.21 0.00
-0.6: 0.23 0.05 0.15 0.00 0.00 0.00 0.23 0.00
-0.4: 0.23 0.05 0.14 0.00 0.00 0.00 0.23 0.00
-0.2: 0.42 0.11 0.26 0.00 0.00 0.00 0.42 0.00
0.0: 0.21 0.06 0.13 0.00 0.00 0.00 0.21 0.00
0.2: 0.01 0.00 0.01 0.00 0.00 0.00 0.01 0.00
1.6: 0.01 0.00 0.00 0.00 0.00 0.00 0.01 0.01
1.8: 0.02 0.01 0.00 0.00 0.00 0.00 0.01 0.01
2.0: 0.06 0.01 0.00 0.00 0.00 0.00 0.02 0.04
2.2: 0.08 0.02 0.00 0.00 0.00 0.01 0.03 0.05
2.4: 0.16 0.04 0.01 0.00 0.00 0.03 0.05 0.11
2.6: 0.32 0.04 0.01 0.00 0.01 0.17 0.04 0.27
2.8: 1.55 0.05 0.02 0.00 0.01 1.33 0.09 1.46
3.0: 2.10 0.06 0.03 0.00 0.01 1.83 0.11 1.99
3.2: 0.96 0.06 0.10 0.01 0.01 0.66 0.08 0.88
3.4: 0.49 0.05 0.18 0.01 0.02 0.10 0.08 0.41
3.6: 0.41 0.04 0.19 0.01 0.01 0.02 0.07 0.34
3.8: 0.38 0.04 0.19 0.00 0.02 0.01 0.07 0.31
4.0: 0.56 0.05 0.27 0.01 0.05 0.01 0.15 0.40
4.2: 0.71 0.06 0.35 0.01 0.07 0.01 0.21 0.50
4.4: 0.57 0.05 0.24 0.01 0.08 0.00 0.20 0.37
4.6: 0.63 0.07 0.23 0.01 0.09 0.00 0.24 0.39
4.8: 0.73 0.08 0.31 0.01 0.10 0.01 0.23 0.51
5.0: 0.52 0.06 0.15 0.01 0.10 0.00 0.19 0.33
5.2: 0.39 0.05 0.05 0.01 0.10 0.00 0.17 0.22
5.4: 0.34 0.04 0.03 0.01 0.09 0.00 0.14 0.20
5.6: 0.35 0.04 0.03 0.02 0.09 0.00 0.14 0.21
5.8: 0.38 0.04 0.02 0.02 0.10 0.00 0.17 0.21
6.0: 0.42 0.05 0.02 0.03 0.11 0.00 0.22 0.19
6.2: 0.43 0.05 0.02 0.03 0.10 0.00 0.25 0.19
6.4: 0.47 0.05 0.02 0.04 0.12 0.00 0.26 0.21
6.6: 0.41 0.05 0.01 0.04 0.10 0.00 0.25 0.16
6.8: 0.41 0.05 0.01 0.04 0.10 0.00 0.21 0.20
7.0: 0.34 0.04 0.01 0.04 0.07 0.00 0.13 0.21
7.2: 0.42 0.06 0.01 0.04 0.10 0.00 0.18 0.24
7.4: 0.41 0.06 0.01 0.04 0.10 0.00 0.21 0.21
7.6: 0.49 0.07 0.01 0.04 0.13 0.00 0.24 0.25
7.8: 0.44 0.07 0.01 0.03 0.12 0.00 0.27 0.17
8.0: 0.47 0.08 0.01 0.04 0.12 0.00 0.29 0.17
8.2: 0.41 0.07 0.01 0.04 0.10 0.00 0.24 0.16
8.4: 0.35 0.06 0.01 0.04 0.09 0.00 0.16 0.18
8.6: 0.44 0.08 0.01 0.05 0.11 0.00 0.22 0.22
8.8: 0.47 0.09 0.01 0.05 0.11 0.00 0.21 0.26
9.0: 0.47 0.08 0.01 0.05 0.11 0.00 0.19 0.28
9.2: 0.46 0.09 0.01 0.05 0.09 0.00 0.21 0.25
9.4: 0.30 0.06 0.01 0.03 0.06 0.00 0.12 0.19

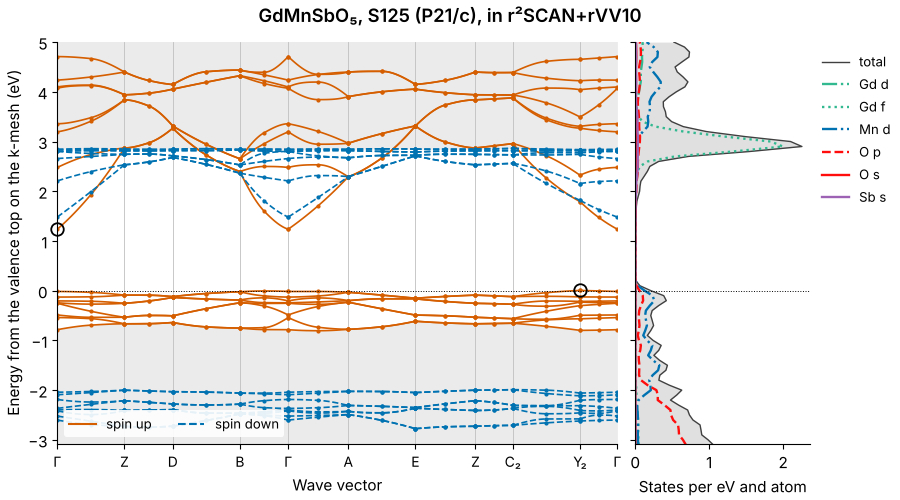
Bands and density of states of S125, in its cell of 32 atoms. The gap is 1.23 eV and indirect. The valence top lies at Y₂ with most weight on Mn d, and the conduction bottom at Γ with most on O p. Dots are calculated levels and lines join them in order of energy; only 16 bands round the valence top were kept for each spin, and any others lie in the grey areas. Rings mark the band edges.

S2, an ordered state, has 32 atoms in the cell that was calculated.
Its relaxation, from the learned potential's structure, with the volume in Å³/atom, the pressure in GPa, the largest force in eV/Å and the energy in meV/atom above the last step's:
12.043 +1.95 0.335 +1.49
12.129 +0.09 0.093 -0.13
12.138 -0.28 0.164 +0.09
12.130 -0.04 0.260 +0.03
12.128 -0.07 0.135 0.00
The relaxation didn't finish. Its last structure:
Pna21; a 7.253, b 5.268, c 10.158, α 90.0, β 90.0, γ 90.0
Gd 4a 0.231 0.208 0.686
Mn 4a 0.082 0.253 0.366
Sb 4a 0.931 0.753 0.499
O 4a 0.511 0.078 0.566
O 4a 0.680 0.574 0.501
O 4a 0.610 0.411 0.173
O 4a 0.013 0.385 0.822
O 4a 0.336 0.459 0.392
Gd has 7 O at 2.30–2.52 Å; Mn has 6 O at 2.08–2.32 Å; Sb has 6 O at 1.96–2.05 Å.
By those neighbours, the Gd polyhedra share edges with one another and form chains; the Mn polyhedra share corners with one another and form chains; the Sb polyhedra share corners with one another and form chains. All the bonds between cations and anions together form a three-dimensional network.

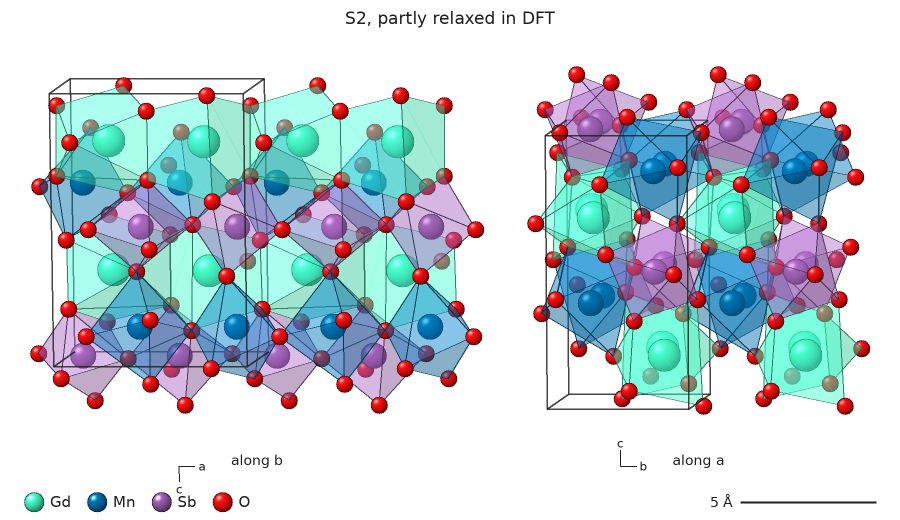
S2, partly relaxed in DFT, seen along b (left) and along a (right), with its conventional cell outlined. Polyhedra are drawn round Gd, Mn and Sb.

Volume 12.13 Å³/atom. Energy 0.0 meV/atom above DFT's lowest, where the learned potential had +0.4 above its own lowest of these.
On the final k-mesh, 5×3×3, the largest force is 0.034 eV/Å.
The gap is 0.84 eV, and the smallest direct one 0.98 eV.
The valence top lies at T in the up spin, and is 64% Mn d and 32% O p, 2-fold degenerate or nearly so. Its inverse masses along x, y and z, as a mean over those bands, are 0.77, 0.33 and 0.01 per electron mass.
The conduction bottom lies at Γ in the up spin, and is 31% Sb s, 28% O s, 26% O p, 6% Mn s and 3% Gd s. Its inverse masses along x, y and z are 2.68, 2.75 and 2.89 per electron mass.
The net moment's size is 48.00 μB for the 32 atoms, with O 0.03 to 0.06, Mn 4.37 and Gd 6.44 in the atoms' spheres.
The relaxation and the bands in r²SCAN+rVV10 took 17879 s on 16 CPU cores (AMD EPYC).
The bands nearest the valence top, in eV from it, for the up spin:
Γ: -0.93 -0.70 -0.59 -0.49 -0.36 -0.33 -0.16 -0.12 0.86 2.60 3.15 3.53 3.63 3.69 3.86 3.87
X: -0.80 -0.80 -0.56 -0.56 -0.33 -0.33 -0.24 -0.24 2.13 2.13 2.67 2.67 3.65 3.65 3.96 3.96
S: -0.65 -0.65 -0.63 -0.63 -0.36 -0.36 -0.34 -0.34 2.65 2.65 2.73 2.73 3.77 3.77 3.89 3.89
Y: -0.86 -0.86 -0.57 -0.57 -0.50 -0.50 0.01 0.01 2.47 2.47 3.06 3.06 3.52 3.52 3.78 3.78
Z: -0.72 -0.72 -0.64 -0.64 -0.35 -0.35 -0.14 -0.14 1.70 1.70 3.33 3.33 3.69 3.69 3.94 3.94
U: -0.68 -0.68 -0.68 -0.68 -0.28 -0.28 -0.28 -0.28 2.41 2.41 2.41 2.41 3.81 3.81 3.81 3.81
R: -0.62 -0.62 -0.60 -0.60 -0.47 -0.47 -0.32 -0.32 2.68 2.68 2.68 2.68 3.72 3.72 3.93 3.93
T: -0.87 -0.87 -0.57 -0.57 -0.51 -0.51 0.02 0.02 2.46 2.46 3.16 3.16 3.42 3.42 3.71 3.71
0.2 of the way from Γ to X: -0.93 -0.71 -0.59 -0.49 -0.36 -0.33 -0.18 -0.11 0.94 2.60 3.09 3.45 3.61 3.75 3.76 3.99
0.4 of the way from Γ to X: -0.90 -0.73 -0.59 -0.50 -0.37 -0.32 -0.22 -0.12 1.15 2.58 2.93 3.27 3.62 3.69 3.80 4.07
0.6 of the way from Γ to X: -0.87 -0.75 -0.58 -0.52 -0.37 -0.30 -0.27 -0.15 1.44 2.57 2.71 3.05 3.64 3.66 3.85 4.05
0.8 of the way from Γ to X: -0.83 -0.78 -0.57 -0.54 -0.35 -0.30 -0.28 -0.19 1.78 2.44 2.60 2.83 3.65 3.65 3.90 4.01
0.2 of the way from X to S: -0.80 -0.80 -0.57 -0.57 -0.34 -0.34 -0.24 -0.24 2.19 2.19 2.69 2.69 3.67 3.67 3.97 3.97
0.4 of the way from X to S: -0.78 -0.78 -0.59 -0.59 -0.35 -0.35 -0.23 -0.23 2.34 2.34 2.73 2.73 3.72 3.72 3.99 3.99
0.6 of the way from X to S: -0.74 -0.74 -0.60 -0.60 -0.38 -0.38 -0.26 -0.26 2.51 2.51 2.74 2.74 3.77 3.77 3.95 3.95
0.8 of the way from X to S: -0.69 -0.69 -0.60 -0.60 -0.39 -0.39 -0.30 -0.30 2.62 2.62 2.73 2.73 3.77 3.77 3.92 3.92
0.2 of the way from S to Y: -0.69 -0.69 -0.61 -0.61 -0.44 -0.44 -0.25 -0.25 2.60 2.60 2.80 2.80 3.73 3.73 3.87 3.87
0.4 of the way from S to Y: -0.75 -0.75 -0.59 -0.59 -0.49 -0.49 -0.15 -0.15 2.54 2.54 2.91 2.91 3.64 3.64 3.84 3.84
0.6 of the way from S to Y: -0.81 -0.81 -0.57 -0.57 -0.51 -0.51 -0.06 -0.06 2.50 2.50 3.00 3.00 3.57 3.57 3.81 3.81
0.8 of the way from S to Y: -0.85 -0.85 -0.57 -0.57 -0.50 -0.50 -0.01 -0.01 2.48 2.48 3.05 3.05 3.53 3.53 3.79 3.79
0.2 of the way from Y to Γ: -0.85 -0.83 -0.63 -0.58 -0.52 -0.43 0.00 0.00 2.23 2.57 3.10 3.11 3.42 3.65 3.73 3.84
0.4 of the way from Y to Γ: -0.79 -0.78 -0.66 -0.64 -0.49 -0.39 -0.05 -0.04 1.83 2.59 3.13 3.23 3.49 3.70 3.71 3.94
0.6 of the way from Y to Γ: -0.84 -0.74 -0.65 -0.52 -0.47 -0.39 -0.10 -0.09 1.37 2.59 3.14 3.38 3.63 3.71 3.72 4.01
0.8 of the way from Y to Γ: -0.91 -0.71 -0.61 -0.48 -0.39 -0.38 -0.14 -0.12 1.00 2.60 3.15 3.49 3.64 3.69 3.82 3.94
0.2 of the way from Γ to Z: -0.93 -0.70 -0.59 -0.50 -0.36 -0.34 -0.16 -0.12 0.90 2.56 3.16 3.52 3.64 3.69 3.87 3.87
0.4 of the way from Γ to Z: -0.90 -0.69 -0.60 -0.53 -0.36 -0.34 -0.15 -0.12 1.02 2.42 3.19 3.49 3.64 3.70 3.87 3.92
0.6 of the way from Γ to Z: -0.85 -0.68 -0.61 -0.58 -0.36 -0.34 -0.15 -0.13 1.21 2.21 3.23 3.44 3.66 3.70 3.88 3.97
0.8 of the way from Γ to Z: -0.79 -0.66 -0.65 -0.62 -0.35 -0.34 -0.15 -0.13 1.44 1.97 3.28 3.39 3.67 3.70 3.91 3.97
0.2 of the way from Z to U: -0.72 -0.72 -0.65 -0.65 -0.35 -0.35 -0.15 -0.15 1.74 1.74 3.27 3.27 3.70 3.70 3.92 3.92
0.4 of the way from Z to U: -0.70 -0.70 -0.65 -0.65 -0.34 -0.34 -0.17 -0.17 1.84 1.84 3.10 3.10 3.72 3.72 3.88 3.88
0.6 of the way from Z to U: -0.69 -0.69 -0.67 -0.67 -0.33 -0.33 -0.20 -0.20 1.99 1.99 2.88 2.88 3.75 3.75 3.85 3.85
0.8 of the way from Z to U: -0.69 -0.69 -0.68 -0.68 -0.31 -0.31 -0.24 -0.24 2.19 2.19 2.65 2.65 3.78 3.78 3.82 3.82
0.2 of the way from U to R: -0.71 -0.71 -0.66 -0.66 -0.30 -0.30 -0.25 -0.25 2.42 2.42 2.48 2.48 3.79 3.79 3.82 3.82
0.4 of the way from U to R: -0.72 -0.72 -0.66 -0.66 -0.34 -0.34 -0.25 -0.25 2.50 2.50 2.60 2.60 3.76 3.76 3.87 3.87
0.6 of the way from U to R: -0.70 -0.70 -0.64 -0.64 -0.39 -0.39 -0.27 -0.27 2.60 2.60 2.68 2.68 3.72 3.72 3.94 3.94
0.8 of the way from U to R: -0.65 -0.65 -0.62 -0.62 -0.44 -0.44 -0.30 -0.30 2.66 2.66 2.69 2.69 3.71 3.71 3.96 3.96
0.2 of the way from R to T: -0.66 -0.66 -0.59 -0.59 -0.49 -0.49 -0.26 -0.26 2.58 2.58 2.80 2.80 3.70 3.70 3.88 3.88
0.4 of the way from R to T: -0.74 -0.74 -0.59 -0.59 -0.51 -0.51 -0.16 -0.16 2.52 2.52 2.92 2.92 3.64 3.64 3.79 3.79
0.6 of the way from R to T: -0.81 -0.81 -0.58 -0.58 -0.52 -0.52 -0.07 -0.07 2.48 2.48 3.04 3.04 3.54 3.54 3.74 3.74
0.8 of the way from R to T: -0.85 -0.85 -0.57 -0.57 -0.51 -0.51 0.00 0.00 2.46 2.46 3.12 3.12 3.46 3.46 3.72 3.72
0.2 of the way from T to Z: -0.83 -0.83 -0.58 -0.58 -0.53 -0.53 0.00 0.00 2.39 2.39 3.19 3.19 3.46 3.46 3.73 3.73
0.4 of the way from T to Z: -0.76 -0.76 -0.58 -0.58 -0.54 -0.54 -0.04 -0.04 2.20 2.20 3.26 3.26 3.55 3.55 3.78 3.78
0.6 of the way from T to Z: -0.72 -0.72 -0.62 -0.62 -0.47 -0.47 -0.09 -0.09 1.97 1.97 3.31 3.31 3.63 3.63 3.89 3.89
0.8 of the way from T to Z: -0.71 -0.71 -0.64 -0.64 -0.38 -0.38 -0.13 -0.13 1.78 1.78 3.33 3.33 3.67 3.67 3.94 3.94
0.2 of the way from X to U: -0.80 -0.80 -0.57 -0.57 -0.33 -0.33 -0.24 -0.24 2.14 2.14 2.66 2.66 3.66 3.66 3.95 3.95
0.4 of the way from X to U: -0.78 -0.78 -0.58 -0.58 -0.32 -0.32 -0.24 -0.24 2.18 2.18 2.63 2.63 3.68 3.68 3.94 3.94
0.6 of the way from X to U: -0.75 -0.75 -0.61 -0.61 -0.31 -0.31 -0.25 -0.25 2.25 2.25 2.57 2.57 3.71 3.71 3.91 3.91
0.8 of the way from X to U: -0.72 -0.72 -0.65 -0.65 -0.29 -0.29 -0.26 -0.26 2.33 2.33 2.50 2.50 3.75 3.75 3.86 3.86
0.2 of the way from Y to T: -0.86 -0.86 -0.57 -0.57 -0.50 -0.50 0.01 0.01 2.47 2.47 3.07 3.07 3.51 3.51 3.77 3.77
0.4 of the way from Y to T: -0.86 -0.86 -0.57 -0.57 -0.50 -0.50 0.02 0.02 2.47 2.47 3.09 3.09 3.49 3.49 3.75 3.75
0.6 of the way from Y to T: -0.86 -0.86 -0.57 -0.57 -0.51 -0.51 0.02 0.02 2.46 2.46 3.12 3.12 3.46 3.46 3.73 3.73
0.8 of the way from Y to T: -0.87 -0.87 -0.57 -0.57 -0.51 -0.51 0.02 0.02 2.46 2.46 3.15 3.15 3.44 3.44 3.72 3.72
0.2 of the way from S to R: -0.65 -0.64 -0.63 -0.62 -0.39 -0.36 -0.34 -0.33 2.64 2.66 2.72 2.73 3.74 3.80 3.84 3.93
0.4 of the way from S to R: -0.65 -0.63 -0.63 -0.62 -0.42 -0.39 -0.33 -0.32 2.64 2.67 2.71 2.72 3.73 3.79 3.84 3.95
0.6 of the way from S to R: -0.65 -0.63 -0.62 -0.61 -0.45 -0.42 -0.33 -0.32 2.65 2.68 2.70 2.71 3.72 3.75 3.88 3.96
0.8 of the way from S to R: -0.63 -0.62 -0.61 -0.60 -0.47 -0.45 -0.33 -0.32 2.66 2.68 2.69 2.70 3.71 3.73 3.91 3.95
The bands nearest the valence top, in eV from it, for the down spin:
Γ: -3.20 -3.12 -3.08 -2.97 -2.91 -2.79 -2.73 -2.58 1.16 1.67 2.13 2.14 2.17 2.17 2.18 2.19
X: -3.12 -3.12 -3.06 -3.06 -2.81 -2.81 -2.70 -2.70 1.95 1.95 2.04 2.04 2.17 2.17 2.21 2.21
S: -3.09 -3.09 -3.02 -3.02 -2.79 -2.79 -2.78 -2.78 2.00 2.00 2.06 2.06 2.17 2.17 2.18 2.18
Y: -3.11 -3.11 -2.98 -2.98 -2.86 -2.86 -2.76 -2.76 1.93 1.93 2.10 2.10 2.15 2.15 2.19 2.19
Z: -3.02 -3.02 -3.02 -3.02 -2.88 -2.88 -2.83 -2.83 1.53 1.53 2.14 2.14 2.17 2.17 2.19 2.19
U: -3.08 -3.08 -3.08 -3.08 -2.81 -2.81 -2.81 -2.81 2.02 2.02 2.02 2.02 2.20 2.20 2.20 2.20
R: -3.08 -3.08 -3.07 -3.07 -2.98 -2.98 -2.74 -2.74 2.03 2.03 2.06 2.06 2.17 2.17 2.19 2.19
T: -3.24 -3.24 -3.01 -3.01 -2.88 -2.88 -2.75 -2.75 1.97 1.97 2.08 2.08 2.16 2.16 2.17 2.17
0.2 of the way from Γ to X: -3.20 -3.12 -3.05 -2.98 -2.90 -2.79 -2.79 -2.58 1.22 1.69 2.13 2.14 2.17 2.17 2.18 2.19
0.4 of the way from Γ to X: -3.18 -3.12 -3.00 -2.99 -2.93 -2.87 -2.78 -2.60 1.38 1.73 2.13 2.14 2.18 2.18 2.19 2.19
0.6 of the way from Γ to X: -3.15 -3.13 -3.10 -3.03 -2.90 -2.84 -2.77 -2.63 1.60 1.79 2.11 2.14 2.18 2.18 2.19 2.19
0.8 of the way from Γ to X: -3.13 -3.12 -3.10 -3.04 -2.84 -2.81 -2.74 -2.67 1.81 1.90 2.05 2.12 2.17 2.18 2.20 2.20
0.2 of the way from X to S: -3.14 -3.14 -3.05 -3.05 -2.80 -2.80 -2.71 -2.71 1.95 1.95 2.03 2.03 2.17 2.17 2.20 2.20
0.4 of the way from X to S: -3.17 -3.17 -3.02 -3.02 -2.78 -2.78 -2.73 -2.73 1.95 1.95 2.04 2.04 2.17 2.17 2.19 2.19
0.6 of the way from X to S: -3.16 -3.16 -3.00 -3.00 -2.79 -2.79 -2.75 -2.75 1.96 1.96 2.06 2.06 2.17 2.17 2.19 2.19
0.8 of the way from X to S: -3.12 -3.12 -3.00 -3.00 -2.79 -2.79 -2.77 -2.77 1.98 1.98 2.06 2.06 2.17 2.17 2.18 2.18
0.2 of the way from S to Y: -3.10 -3.10 -3.00 -3.00 -2.82 -2.82 -2.76 -2.76 1.99 1.99 2.07 2.07 2.17 2.17 2.18 2.18
0.4 of the way from S to Y: -3.11 -3.11 -2.99 -2.99 -2.84 -2.84 -2.75 -2.75 1.97 1.97 2.08 2.08 2.16 2.16 2.18 2.18
0.6 of the way from S to Y: -3.11 -3.11 -2.98 -2.98 -2.85 -2.85 -2.75 -2.75 1.94 1.94 2.09 2.09 2.16 2.16 2.19 2.19
0.8 of the way from S to Y: -3.11 -3.11 -2.98 -2.98 -2.86 -2.86 -2.76 -2.76 1.93 1.93 2.10 2.10 2.16 2.16 2.19 2.19
0.2 of the way from Y to Γ: -3.12 -3.10 -2.99 -2.96 -2.92 -2.82 -2.79 -2.72 1.90 1.91 2.06 2.12 2.16 2.16 2.19 2.19
0.4 of the way from Y to Γ: -3.12 -3.10 -3.02 -2.97 -2.95 -2.84 -2.76 -2.67 1.80 1.84 2.04 2.13 2.15 2.18 2.18 2.19
0.6 of the way from Y to Γ: -3.16 -3.08 -3.04 -3.02 -2.93 -2.85 -2.73 -2.62 1.55 1.76 2.06 2.13 2.17 2.18 2.19 2.19
0.8 of the way from Y to Γ: -3.20 -3.10 -3.06 -3.00 -2.92 -2.81 -2.73 -2.59 1.28 1.70 2.10 2.14 2.17 2.18 2.18 2.20
0.2 of the way from Γ to Z: -3.19 -3.13 -3.05 -2.96 -2.92 -2.79 -2.73 -2.60 1.19 1.67 2.13 2.14 2.17 2.17 2.18 2.19
0.4 of the way from Γ to Z: -3.18 -3.16 -2.99 -2.95 -2.92 -2.80 -2.75 -2.67 1.25 1.66 2.13 2.14 2.17 2.18 2.18 2.19
0.6 of the way from Γ to Z: -3.19 -3.15 -2.94 -2.94 -2.93 -2.82 -2.77 -2.77 1.34 1.64 2.14 2.15 2.16 2.18 2.18 2.19
0.8 of the way from Γ to Z: -3.13 -3.08 -2.97 -2.91 -2.90 -2.87 -2.85 -2.80 1.44 1.59 2.14 2.15 2.17 2.18 2.19 2.19
0.2 of the way from Z to U: -3.07 -3.07 -3.01 -3.01 -2.88 -2.88 -2.81 -2.81 1.56 1.56 2.14 2.14 2.17 2.17 2.19 2.19
0.4 of the way from Z to U: -3.15 -3.15 -3.00 -3.00 -2.87 -2.87 -2.78 -2.78 1.64 1.64 2.14 2.14 2.18 2.18 2.19 2.19
0.6 of the way from Z to U: -3.19 -3.19 -3.00 -3.00 -2.86 -2.86 -2.77 -2.77 1.76 1.76 2.13 2.13 2.19 2.19 2.19 2.19
0.8 of the way from Z to U: -3.14 -3.14 -3.03 -3.03 -2.84 -2.84 -2.79 -2.79 1.90 1.90 2.10 2.10 2.19 2.19 2.20 2.20
0.2 of the way from U to R: -3.10 -3.10 -3.09 -3.09 -2.83 -2.83 -2.79 -2.79 2.02 2.02 2.02 2.02 2.19 2.19 2.20 2.20
0.4 of the way from U to R: -3.14 -3.14 -3.11 -3.11 -2.85 -2.85 -2.77 -2.77 2.02 2.02 2.03 2.03 2.18 2.18 2.19 2.19
0.6 of the way from U to R: -3.14 -3.14 -3.10 -3.10 -2.89 -2.89 -2.75 -2.75 2.03 2.03 2.03 2.03 2.17 2.17 2.19 2.19
0.8 of the way from U to R: -3.10 -3.10 -3.08 -3.08 -2.95 -2.95 -2.74 -2.74 2.03 2.03 2.05 2.05 2.17 2.17 2.19 2.19
0.2 of the way from R to T: -3.15 -3.15 -3.01 -3.01 -2.98 -2.98 -2.74 -2.74 2.02 2.02 2.07 2.07 2.17 2.17 2.19 2.19
0.4 of the way from R to T: -3.15 -3.15 -3.00 -3.00 -2.95 -2.95 -2.75 -2.75 2.00 2.00 2.08 2.08 2.16 2.16 2.18 2.18
0.6 of the way from R to T: -3.14 -3.14 -3.00 -3.00 -2.91 -2.91 -2.75 -2.75 1.99 1.99 2.08 2.08 2.16 2.16 2.18 2.18
0.8 of the way from R to T: -3.19 -3.19 -3.00 -3.00 -2.89 -2.89 -2.75 -2.75 1.98 1.98 2.08 2.08 2.16 2.16 2.17 2.17
0.2 of the way from T to Z: -3.20 -3.20 -3.00 -3.00 -2.87 -2.87 -2.75 -2.75 1.95 1.95 2.08 2.08 2.16 2.16 2.17 2.17
0.4 of the way from T to Z: -3.16 -3.16 -2.98 -2.98 -2.86 -2.86 -2.76 -2.76 1.87 1.87 2.09 2.09 2.16 2.16 2.19 2.19
0.6 of the way from T to Z: -3.12 -3.12 -2.96 -2.96 -2.87 -2.87 -2.78 -2.78 1.73 1.73 2.11 2.11 2.16 2.16 2.19 2.19
0.8 of the way from T to Z: -3.08 -3.08 -2.96 -2.96 -2.88 -2.88 -2.81 -2.81 1.59 1.59 2.13 2.13 2.17 2.17 2.19 2.19
0.2 of the way from X to U: -3.12 -3.12 -3.06 -3.06 -2.81 -2.81 -2.71 -2.71 1.95 1.95 2.04 2.04 2.17 2.17 2.21 2.21
0.4 of the way from X to U: -3.12 -3.12 -3.06 -3.06 -2.82 -2.82 -2.73 -2.73 1.97 1.97 2.04 2.04 2.18 2.18 2.20 2.20
0.6 of the way from X to U: -3.12 -3.12 -3.06 -3.06 -2.83 -2.83 -2.76 -2.76 1.99 1.99 2.04 2.04 2.18 2.18 2.20 2.20
0.8 of the way from X to U: -3.10 -3.10 -3.07 -3.07 -2.83 -2.83 -2.79 -2.79 2.00 2.00 2.03 2.03 2.19 2.19 2.20 2.20
0.2 of the way from Y to T: -3.12 -3.12 -2.98 -2.98 -2.87 -2.87 -2.76 -2.76 1.93 1.93 2.10 2.10 2.16 2.16 2.19 2.19
0.4 of the way from Y to T: -3.15 -3.15 -2.98 -2.98 -2.88 -2.88 -2.75 -2.75 1.94 1.94 2.09 2.09 2.16 2.16 2.18 2.18
0.6 of the way from Y to T: -3.19 -3.19 -2.98 -2.98 -2.89 -2.89 -2.75 -2.75 1.96 1.96 2.09 2.09 2.16 2.16 2.18 2.18
0.8 of the way from Y to T: -3.23 -3.23 -3.00 -3.00 -2.88 -2.88 -2.75 -2.75 1.97 1.97 2.08 2.08 2.16 2.16 2.17 2.17
0.2 of the way from S to R: -3.12 -3.06 -3.04 -2.99 -2.83 -2.82 -2.78 -2.75 2.00 2.01 2.06 2.06 2.17 2.17 2.18 2.18
0.4 of the way from S to R: -3.16 -3.07 -3.05 -2.97 -2.88 -2.87 -2.77 -2.73 2.00 2.02 2.06 2.07 2.17 2.17 2.18 2.18
0.6 of the way from S to R: -3.19 -3.09 -3.05 -2.98 -2.93 -2.93 -2.77 -2.72 2.01 2.04 2.05 2.07 2.17 2.17 2.18 2.19
0.8 of the way from S to R: -3.15 -3.09 -3.06 -3.01 -2.97 -2.97 -2.76 -2.72 2.02 2.04 2.05 2.07 2.17 2.17 2.18 2.19
The density of states per eV and atom, smeared by 0.1 eV, against the energy in eV from the valence top. An orbital's share counts only what lies in the atoms' spheres. Energies with no states are left out. Columns: total, O p, Mn d, Sb s, Sb p, Gd d, Gd f, up, down.
-8.0: 0.01 0.00 0.00 0.00 0.00 0.00 0.00 0.01 0.00
-7.8: 0.10 0.05 0.00 0.00 0.01 0.00 0.00 0.09 0.01
-7.6: 0.27 0.13 0.00 0.01 0.04 0.00 0.00 0.17 0.10
-7.4: 0.39 0.19 0.01 0.00 0.05 0.00 0.00 0.26 0.13
-7.2: 0.56 0.28 0.01 0.00 0.07 0.01 0.00 0.32 0.23
-7.0: 0.57 0.29 0.01 0.00 0.07 0.01 0.00 0.28 0.30
-6.8: 0.46 0.24 0.01 0.00 0.06 0.00 0.00 0.18 0.27
-6.6: 0.44 0.23 0.01 0.00 0.05 0.00 0.01 0.24 0.20
-6.4: 0.39 0.21 0.01 0.00 0.04 0.00 0.01 0.21 0.18
-6.2: 0.44 0.23 0.01 0.00 0.03 0.00 0.01 0.19 0.25
-6.0: 0.46 0.24 0.02 0.00 0.02 0.00 0.02 0.34 0.12
-5.8: 0.49 0.26 0.02 0.00 0.01 0.00 0.02 0.29 0.20
-5.6: 0.71 0.38 0.02 0.00 0.01 0.01 0.04 0.36 0.35
-5.4: 0.74 0.35 0.03 0.00 0.01 0.01 0.12 0.47 0.26
-5.2: 1.29 0.46 0.05 0.00 0.01 0.01 0.50 1.00 0.30
-5.0: 2.21 0.46 0.05 0.00 0.01 0.01 1.39 1.92 0.29
-4.8: 2.04 0.43 0.05 0.00 0.01 0.01 1.30 1.72 0.32
-4.6: 1.29 0.54 0.05 0.00 0.01 0.01 0.41 0.84 0.45
-4.4: 1.03 0.56 0.05 0.00 0.01 0.01 0.14 0.55 0.48
-4.2: 1.03 0.60 0.05 0.00 0.01 0.01 0.08 0.51 0.52
-4.0: 1.08 0.66 0.05 0.00 0.01 0.01 0.06 0.52 0.55
-3.8: 1.14 0.72 0.06 0.00 0.01 0.01 0.05 0.57 0.58
-3.6: 1.03 0.67 0.05 0.00 0.00 0.01 0.04 0.47 0.56
-3.4: 0.93 0.62 0.04 0.00 0.00 0.01 0.03 0.41 0.52
-3.2: 0.89 0.60 0.03 0.00 0.00 0.01 0.03 0.39 0.50
-3.0: 0.92 0.63 0.04 0.00 0.00 0.01 0.03 0.47 0.45
-2.8: 0.63 0.45 0.02 0.00 0.00 0.00 0.02 0.21 0.43
-2.6: 0.12 0.09 0.00 0.00 0.00 0.00 0.00 0.01 0.11
-2.4: 0.01 0.00 0.01 0.00 0.00 0.00 0.00 0.01 0.00
-2.2: 0.31 0.03 0.23 0.00 0.00 0.00 0.00 0.31 0.00
-2.0: 0.73 0.09 0.55 0.00 0.00 0.00 0.00 0.73 0.00
-1.8: 0.48 0.08 0.35 0.00 0.00 0.00 0.00 0.48 0.00
-1.6: 0.32 0.05 0.23 0.00 0.00 0.00 0.00 0.32 0.00
-1.4: 0.02 0.00 0.01 0.00 0.00 0.00 0.00 0.02 0.00
-1.0: 0.02 0.00 0.02 0.00 0.00 0.00 0.00 0.02 0.00
-0.8: 0.24 0.05 0.16 0.00 0.00 0.00 0.00 0.24 0.00
-0.6: 0.39 0.09 0.25 0.00 0.00 0.00 0.00 0.39 0.00
-0.4: 0.26 0.07 0.16 0.00 0.00 0.00 0.00 0.26 0.00
-0.2: 0.23 0.06 0.14 0.00 0.00 0.00 0.00 0.23 0.00
0.0: 0.09 0.03 0.05 0.00 0.00 0.00 0.00 0.09 0.00
0.2: 0.01 0.00 0.00 0.00 0.00 0.00 0.00 0.01 0.00
1.2: 0.01 0.00 0.00 0.00 0.00 0.00 0.00 0.01 0.00
1.4: 0.02 0.00 0.00 0.00 0.00 0.00 0.00 0.01 0.01
1.6: 0.05 0.01 0.00 0.01 0.00 0.00 0.01 0.02 0.04
1.8: 0.16 0.03 0.01 0.03 0.00 0.00 0.04 0.02 0.14
2.0: 0.49 0.03 0.02 0.03 0.00 0.00 0.34 0.03 0.47
2.2: 2.23 0.04 0.03 0.02 0.00 0.01 2.01 0.04 2.19
2.4: 1.67 0.06 0.03 0.03 0.00 0.01 1.44 0.09 1.58
2.6: 0.50 0.07 0.04 0.05 0.00 0.01 0.24 0.10 0.39
2.8: 0.26 0.06 0.04 0.04 0.00 0.01 0.04 0.11 0.15
3.0: 0.19 0.04 0.05 0.03 0.00 0.01 0.01 0.10 0.09
3.2: 0.45 0.04 0.24 0.02 0.00 0.02 0.02 0.06 0.39
3.4: 0.59 0.04 0.35 0.01 0.00 0.03 0.02 0.06 0.53
3.6: 0.72 0.06 0.36 0.02 0.01 0.07 0.01 0.20 0.52
3.8: 0.60 0.07 0.22 0.02 0.01 0.09 0.01 0.27 0.33
4.0: 0.25 0.03 0.05 0.01 0.00 0.06 0.00 0.17 0.08
4.2: 0.48 0.04 0.16 0.00 0.01 0.09 0.00 0.21 0.27
4.4: 0.55 0.04 0.22 0.00 0.01 0.09 0.00 0.18 0.37
4.6: 0.66 0.06 0.22 0.01 0.02 0.13 0.00 0.28 0.38
4.8: 0.61 0.06 0.15 0.01 0.02 0.14 0.00 0.29 0.32
5.0: 0.56 0.06 0.13 0.01 0.01 0.13 0.00 0.21 0.34
5.2: 0.46 0.05 0.07 0.01 0.01 0.12 0.00 0.19 0.27
5.4: 0.37 0.04 0.04 0.00 0.01 0.11 0.00 0.15 0.22
5.6: 0.40 0.05 0.03 0.00 0.02 0.12 0.00 0.15 0.25
5.8: 0.50 0.06 0.04 0.00 0.02 0.15 0.00 0.17 0.33
6.0: 0.46 0.06 0.03 0.01 0.02 0.14 0.00 0.19 0.27
6.2: 0.43 0.06 0.02 0.01 0.03 0.12 0.00 0.23 0.20
6.4: 0.40 0.05 0.01 0.00 0.03 0.11 0.00 0.22 0.17
6.6: 0.43 0.06 0.01 0.00 0.04 0.12 0.00 0.22 0.22
6.8: 0.40 0.06 0.01 0.00 0.04 0.10 0.00 0.24 0.16
7.0: 0.43 0.07 0.01 0.00 0.05 0.10 0.00 0.19 0.23
7.2: 0.45 0.07 0.01 0.00 0.06 0.10 0.00 0.21 0.24
7.4: 0.40 0.07 0.01 0.00 0.05 0.09 0.00 0.15 0.24
7.6: 0.47 0.08 0.01 0.00 0.06 0.10 0.00 0.21 0.25
7.8: 0.43 0.08 0.01 0.00 0.06 0.08 0.00 0.19 0.24
8.0: 0.32 0.06 0.01 0.00 0.05 0.05 0.00 0.13 0.19
8.2: 0.28 0.06 0.00 0.00 0.05 0.04 0.00 0.15 0.13
8.4: 0.33 0.07 0.00 0.00 0.05 0.05 0.00 0.15 0.17
8.6: 0.42 0.09 0.01 0.00 0.07 0.07 0.00 0.18 0.24
8.8: 0.42 0.09 0.01 0.00 0.07 0.07 0.00 0.21 0.21
9.0: 0.36 0.08 0.00 0.00 0.06 0.04 0.00 0.19 0.17
9.2: 0.38 0.08 0.01 0.00 0.06 0.03 0.00 0.20 0.18
9.4: 0.41 0.09 0.01 0.00 0.06 0.04 0.00 0.18 0.23
9.6: 0.30 0.07 0.00 0.00 0.05 0.03 0.00 0.13 0.17
9.8: 0.28 0.06 0.00 0.00 0.05 0.02 0.00 0.12 0.16
10.0: 0.30 0.06 0.01 0.00 0.04 0.02 0.00 0.20 0.10
10.2: 0.26 0.05 0.01 0.00 0.03 0.02 0.00 0.12 0.15

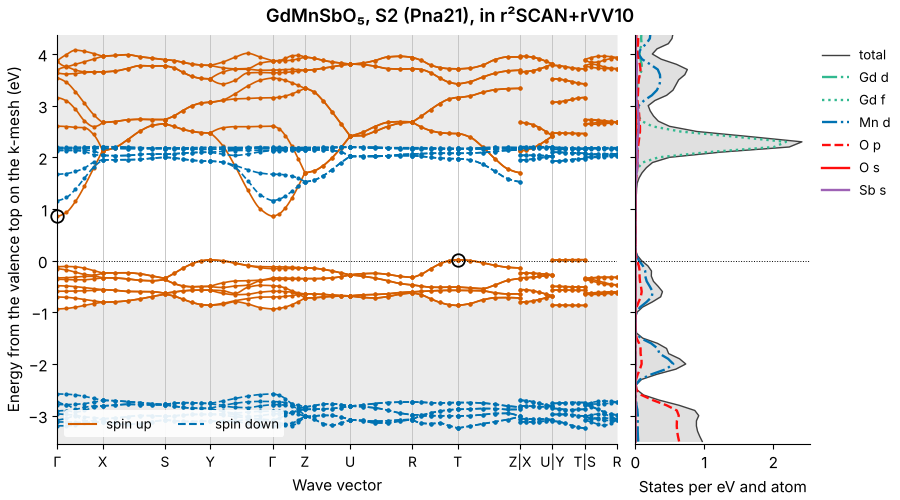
Bands and density of states of S2, in its cell of 32 atoms. The gap is 0.84 eV and indirect. The valence top lies at T with most weight on Mn d, and the conduction bottom at Γ with most on Sb s. Dots are calculated levels and lines join them in order of energy; only 16 bands round the valence top were kept for each spin, and any others lie in the grey areas. Rings mark the band edges.

S3, an ordered state, has 32 atoms in the cell that was calculated.
Its relaxation, from the learned potential's structure, with the volume in Å³/atom, the pressure in GPa, the largest force in eV/Å and the energy in meV/atom above the last step's:
12.010 +2.01 0.348 +1.82
12.098 +0.16 0.092 +0.02
12.108 -0.18 0.189 +0.02
12.104 -0.17 0.140 +0.05
12.107 -0.05 0.169 0.00
The relaxation didn't finish. Its last structure:
P212121; a 5.200, b 7.286, c 10.226, α 90.0, β 90.0, γ 90.0
Gd 4a 0.455 0.231 0.746
Mn 4a 0.499 0.583 0.072
Sb 4a 0.498 0.073 0.061
O 4a 0.693 0.339 0.438
O 4a 0.878 0.989 0.384
O 4a 0.329 0.512 0.872
O 4a 0.809 0.679 0.552
O 4a 0.353 0.131 0.234
Gd has 7 O at 2.30–2.51 Å; Mn has 6 O at 2.12–2.29 Å; Sb has 6 O at 1.95–2.12 Å.
By those neighbours, the Gd polyhedra share edges with one another and form chains; the Mn polyhedra share corners with one another and form chains; the Sb polyhedra share corners with one another and form chains. All the bonds between cations and anions together form a three-dimensional network.

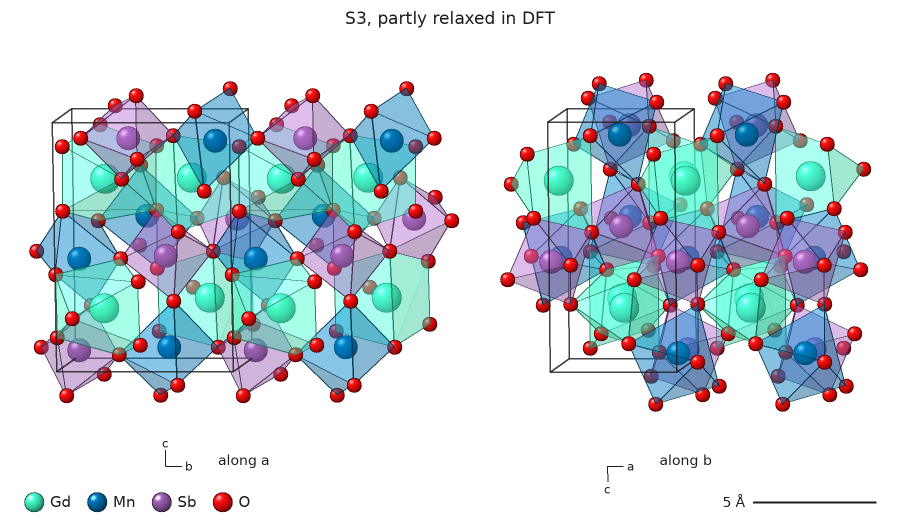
S3, partly relaxed in DFT, seen along a (left) and along b (right), with its conventional cell outlined. Polyhedra are drawn round Gd, Mn and Sb.

Volume 12.11 Å³/atom. Energy +0.7 meV/atom above DFT's lowest, where the learned potential had +1.7 above its own lowest of these.
On the final k-mesh, 5×3×3, the largest force is 0.074 eV/Å.
The gap is 0.57 eV, and direct.
The valence top lies at Γ in the up spin, and is 66% Mn d and 31% O p. Its inverse masses along x, y and z are 0.54, 0.34 and 0.19 per electron mass.
The conduction bottom lies at Γ in the up spin, and is 30% Sb s, 28% O p, 25% O s, 6% Sb p and 5% Mn s. Its inverse masses along x, y and z are 2.94, 2.46 and 2.74 per electron mass.
The net moment's size is 48.00 μB for the 32 atoms, with O 0.03 to 0.06, Mn 4.37 and Gd 6.44 in the atoms' spheres.
The relaxation and the bands in r²SCAN+rVV10 took 27901 s on 16 CPU cores (AMD EPYC).
The bands nearest the valence top, in eV from it, for the up spin:
Γ: -0.93 -0.81 -0.69 -0.54 -0.49 -0.44 -0.09 0.00 0.57 1.99 3.29 3.34 3.60 3.81 3.83 3.95
X: -0.82 -0.82 -0.62 -0.62 -0.39 -0.39 -0.20 -0.20 2.35 2.35 2.59 2.59 3.32 3.32 3.75 3.75
S: -0.70 -0.70 -0.66 -0.66 -0.39 -0.39 -0.39 -0.39 2.31 2.31 2.41 2.41 3.76 3.76 3.85 3.85
Y: -0.81 -0.81 -0.58 -0.58 -0.53 -0.53 -0.11 -0.11 1.57 1.57 3.08 3.08 3.76 3.76 4.00 4.00
Z: -0.79 -0.79 -0.68 -0.68 -0.48 -0.48 -0.05 -0.05 1.33 1.33 3.23 3.23 3.77 3.77 3.89 3.89
U: -0.73 -0.73 -0.69 -0.69 -0.35 -0.35 -0.25 -0.25 2.45 2.45 2.48 2.48 3.29 3.29 3.66 3.66
R: -0.69 -0.69 -0.69 -0.69 -0.38 -0.38 -0.38 -0.38 2.34 2.34 2.34 2.34 3.80 3.80 3.80 3.80
T: -0.74 -0.74 -0.62 -0.62 -0.54 -0.54 -0.10 -0.10 1.61 1.61 3.03 3.03 3.76 3.76 3.92 3.92
0.5 of the way from Γ to X: -0.82 -0.77 -0.66 -0.59 -0.47 -0.38 -0.23 -0.12 1.35 2.14 2.99 3.09 3.52 3.61 3.62 4.05
0.5 of the way from X to S: -0.77 -0.77 -0.64 -0.64 -0.41 -0.41 -0.26 -0.26 2.32 2.32 2.51 2.51 3.49 3.49 3.80 3.80
0.5 of the way from S to Y: -0.82 -0.82 -0.65 -0.65 -0.47 -0.47 -0.17 -0.17 1.87 1.87 2.86 2.86 3.83 3.83 3.90 3.90
0.5 of the way from Y to Γ: -0.86 -0.79 -0.70 -0.54 -0.50 -0.46 -0.10 -0.06 0.95 1.89 3.21 3.22 3.68 3.73 3.94 4.05
0.5 of the way from Γ to Z: -0.88 -0.77 -0.71 -0.58 -0.49 -0.45 -0.08 -0.02 0.80 1.81 3.25 3.29 3.65 3.84 3.87 3.90
0.5 of the way from Z to U: -0.71 -0.71 -0.66 -0.66 -0.46 -0.46 -0.19 -0.19 1.75 1.75 3.01 3.01 3.54 3.54 3.85 3.85
0.5 of the way from U to R: -0.72 -0.72 -0.69 -0.69 -0.39 -0.39 -0.29 -0.29 2.39 2.39 2.41 2.41 3.48 3.48 3.74 3.74
0.5 of the way from R to T: -0.79 -0.79 -0.66 -0.66 -0.48 -0.48 -0.16 -0.16 1.90 1.90 2.84 2.84 3.81 3.81 3.88 3.88
0.5 of the way from T to Z: -0.76 -0.76 -0.67 -0.67 -0.50 -0.50 -0.07 -0.07 1.45 1.45 3.15 3.15 3.76 3.76 3.92 3.92
0.5 of the way from X to U: -0.79 -0.79 -0.65 -0.65 -0.37 -0.37 -0.22 -0.22 2.38 2.38 2.55 2.55 3.31 3.31 3.70 3.70
0.5 of the way from Y to T: -0.78 -0.78 -0.60 -0.60 -0.54 -0.54 -0.11 -0.11 1.59 1.59 3.06 3.06 3.76 3.76 3.96 3.96
0.5 of the way from S to R: -0.70 -0.70 -0.67 -0.67 -0.39 -0.39 -0.38 -0.38 2.31 2.31 2.38 2.38 3.77 3.77 3.83 3.83
The bands nearest the valence top, in eV from it, for the down spin:
Γ: -3.26 -3.18 -3.15 -3.15 -3.06 -2.89 -2.80 -2.66 0.93 1.30 2.11 2.14 2.15 2.16 2.16 2.18
X: -3.25 -3.25 -3.04 -3.04 -2.95 -2.95 -2.87 -2.87 1.83 1.83 1.95 1.95 2.14 2.14 2.17 2.17
S: -3.12 -3.12 -3.11 -3.11 -2.91 -2.91 -2.88 -2.88 1.93 1.93 2.00 2.00 2.15 2.15 2.17 2.17
Y: -3.20 -3.20 -3.13 -3.13 -2.86 -2.86 -2.79 -2.79 1.45 1.45 2.15 2.15 2.17 2.17 2.19 2.19
Z: -3.18 -3.18 -3.10 -3.10 -2.95 -2.95 -2.88 -2.88 1.24 1.24 2.13 2.13 2.14 2.14 2.17 2.17
U: -3.25 -3.25 -3.05 -3.05 -2.93 -2.93 -2.89 -2.89 1.85 1.85 1.98 1.98 2.14 2.14 2.18 2.18
R: -3.17 -3.17 -3.17 -3.17 -2.91 -2.91 -2.91 -2.91 1.98 1.98 1.98 1.98 2.16 2.16 2.16 2.16
T: -3.23 -3.23 -3.22 -3.22 -2.87 -2.87 -2.86 -2.86 1.53 1.53 2.14 2.14 2.18 2.18 2.20 2.20
0.5 of the way from Γ to X: -3.29 -3.24 -3.11 -3.10 -3.05 -2.90 -2.85 -2.74 1.43 1.54 2.02 2.10 2.14 2.15 2.17 2.18
0.5 of the way from X to S: -3.21 -3.21 -3.07 -3.07 -2.92 -2.92 -2.86 -2.86 1.88 1.88 1.97 1.97 2.15 2.15 2.17 2.17
0.5 of the way from S to Y: -3.23 -3.23 -3.10 -3.10 -2.91 -2.91 -2.82 -2.82 1.64 1.64 2.10 2.10 2.17 2.17 2.17 2.17
0.5 of the way from Y to Γ: -3.24 -3.18 -3.15 -3.05 -2.96 -2.95 -2.86 -2.70 1.19 1.38 2.13 2.15 2.15 2.17 2.17 2.18
0.5 of the way from Γ to Z: -3.24 -3.17 -3.14 -3.08 -3.03 -2.93 -2.82 -2.76 1.05 1.30 2.12 2.14 2.14 2.15 2.16 2.17
0.5 of the way from Z to U: -3.27 -3.27 -3.03 -3.03 -2.95 -2.95 -2.85 -2.85 1.55 1.55 2.08 2.08 2.14 2.14 2.17 2.17
0.5 of the way from U to R: -3.19 -3.19 -3.13 -3.13 -2.95 -2.95 -2.87 -2.87 1.90 1.90 2.00 2.00 2.14 2.14 2.18 2.18
0.5 of the way from R to T: -3.21 -3.21 -3.20 -3.20 -2.92 -2.92 -2.87 -2.87 1.69 1.69 2.11 2.11 2.17 2.17 2.18 2.18
0.5 of the way from T to Z: -3.22 -3.22 -3.16 -3.16 -2.95 -2.95 -2.81 -2.81 1.38 1.38 2.14 2.14 2.16 2.16 2.18 2.18
0.5 of the way from X to U: -3.27 -3.27 -3.05 -3.05 -2.94 -2.94 -2.88 -2.88 1.84 1.84 1.96 1.96 2.14 2.14 2.17 2.17
0.5 of the way from Y to T: -3.21 -3.21 -3.17 -3.17 -2.87 -2.87 -2.82 -2.82 1.49 1.49 2.14 2.14 2.18 2.18 2.20 2.20
0.5 of the way from S to R: -3.14 -3.14 -3.14 -3.14 -2.92 -2.92 -2.88 -2.88 1.95 1.95 2.00 2.00 2.15 2.15 2.17 2.17
The density of states per eV and atom, smeared by 0.1 eV, against the energy in eV from the valence top. An orbital's share counts only what lies in the atoms' spheres. Energies with no states are left out. Columns: total, O p, Mn d, Sb p, Gd d, Gd f, up, down.
-8.0: 0.13 0.07 0.00 0.02 0.00 0.00 0.09 0.04
-7.8: 0.18 0.09 0.00 0.03 0.00 0.00 0.09 0.09
-7.6: 0.26 0.13 0.00 0.04 0.00 0.00 0.17 0.09
-7.4: 0.46 0.23 0.01 0.06 0.00 0.00 0.30 0.16
-7.2: 0.55 0.27 0.01 0.07 0.01 0.00 0.28 0.27
-7.0: 0.52 0.27 0.01 0.07 0.00 0.00 0.24 0.29
-6.8: 0.45 0.23 0.01 0.05 0.00 0.00 0.20 0.25
-6.6: 0.39 0.20 0.01 0.04 0.00 0.01 0.28 0.12
-6.4: 0.48 0.25 0.01 0.04 0.00 0.01 0.26 0.22
-6.2: 0.49 0.26 0.01 0.03 0.00 0.01 0.21 0.28
-6.0: 0.47 0.25 0.02 0.02 0.00 0.02 0.28 0.20
-5.8: 0.45 0.24 0.02 0.01 0.00 0.02 0.28 0.17
-5.6: 0.63 0.32 0.03 0.01 0.01 0.05 0.39 0.25
-5.4: 0.93 0.43 0.05 0.01 0.01 0.16 0.66 0.27
-5.2: 1.33 0.46 0.05 0.01 0.01 0.52 1.04 0.29
-5.0: 2.21 0.47 0.04 0.01 0.01 1.40 1.88 0.33
-4.8: 2.05 0.49 0.04 0.01 0.01 1.22 1.61 0.44
-4.6: 1.26 0.55 0.05 0.01 0.01 0.37 0.78 0.48
-4.4: 1.10 0.60 0.05 0.01 0.01 0.15 0.60 0.50
-4.2: 1.14 0.68 0.05 0.01 0.01 0.09 0.55 0.59
-4.0: 1.07 0.66 0.05 0.01 0.01 0.07 0.52 0.55
-3.8: 1.02 0.65 0.05 0.01 0.01 0.05 0.48 0.55
-3.6: 1.08 0.70 0.05 0.01 0.01 0.05 0.52 0.56
-3.4: 0.96 0.64 0.04 0.00 0.01 0.04 0.45 0.51
-3.2: 0.90 0.61 0.04 0.00 0.01 0.03 0.43 0.47
-3.0: 0.85 0.59 0.03 0.00 0.01 0.03 0.41 0.44
-2.8: 0.41 0.30 0.01 0.00 0.00 0.01 0.09 0.32
-2.6: 0.03 0.02 0.00 0.00 0.00 0.00 0.00 0.03
-2.4: 0.03 0.00 0.02 0.00 0.00 0.00 0.03 0.00
-2.2: 0.39 0.04 0.30 0.00 0.00 0.00 0.39 0.00
-2.0: 0.71 0.09 0.53 0.00 0.00 0.00 0.71 0.00
-1.8: 0.68 0.11 0.49 0.00 0.00 0.00 0.68 0.00
-1.6: 0.06 0.01 0.04 0.00 0.00 0.00 0.06 0.00
-1.0: 0.03 0.01 0.02 0.00 0.00 0.00 0.03 0.00
-0.8: 0.31 0.06 0.20 0.00 0.00 0.00 0.31 0.00
-0.6: 0.37 0.08 0.24 0.00 0.00 0.00 0.37 0.00
-0.4: 0.26 0.06 0.16 0.00 0.00 0.00 0.26 0.00
-0.2: 0.20 0.05 0.13 0.00 0.00 0.00 0.20 0.00
0.0: 0.08 0.02 0.05 0.00 0.00 0.00 0.08 0.00
1.0: 0.01 0.00 0.00 0.00 0.00 0.00 0.01 0.01
1.2: 0.04 0.01 0.00 0.00 0.00 0.00 0.02 0.02
1.4: 0.11 0.03 0.01 0.00 0.00 0.01 0.03 0.08
1.6: 0.13 0.04 0.01 0.01 0.00 0.01 0.04 0.09
1.8: 0.16 0.04 0.01 0.00 0.00 0.04 0.05 0.11
2.0: 0.48 0.04 0.02 0.00 0.00 0.34 0.06 0.42
2.2: 2.38 0.05 0.03 0.01 0.01 2.13 0.07 2.30
2.4: 1.57 0.04 0.02 0.00 0.01 1.40 0.03 1.54
2.6: 0.35 0.05 0.03 0.00 0.01 0.17 0.08 0.27
2.8: 0.17 0.04 0.03 0.00 0.01 0.03 0.04 0.13
3.0: 0.21 0.04 0.06 0.00 0.01 0.01 0.10 0.11
3.2: 0.53 0.05 0.29 0.00 0.02 0.02 0.08 0.46
3.4: 0.77 0.04 0.51 0.01 0.03 0.02 0.05 0.72
3.6: 0.66 0.05 0.33 0.01 0.07 0.01 0.19 0.47
3.8: 0.38 0.04 0.08 0.01 0.09 0.00 0.24 0.14
4.0: 0.21 0.02 0.02 0.01 0.06 0.00 0.17 0.04
4.2: 0.47 0.04 0.14 0.01 0.10 0.00 0.22 0.25
4.4: 0.71 0.06 0.24 0.02 0.14 0.00 0.30 0.42
4.6: 0.73 0.07 0.26 0.02 0.14 0.00 0.29 0.44
4.8: 0.62 0.07 0.16 0.02 0.15 0.00 0.28 0.34
5.0: 0.41 0.04 0.09 0.01 0.10 0.00 0.14 0.27
5.2: 0.33 0.04 0.06 0.01 0.08 0.00 0.08 0.25
5.4: 0.46 0.05 0.04 0.02 0.12 0.00 0.20 0.26
5.6: 0.49 0.06 0.04 0.02 0.14 0.00 0.20 0.30
5.8: 0.49 0.06 0.03 0.02 0.15 0.00 0.20 0.30
6.0: 0.46 0.06 0.02 0.03 0.14 0.00 0.24 0.22
6.2: 0.39 0.05 0.02 0.03 0.11 0.00 0.20 0.19
6.4: 0.44 0.06 0.01 0.04 0.11 0.00 0.21 0.23
6.6: 0.37 0.05 0.01 0.04 0.09 0.00 0.16 0.21
6.8: 0.43 0.07 0.01 0.05 0.10 0.00 0.25 0.18
7.0: 0.39 0.06 0.01 0.05 0.09 0.00 0.18 0.20
7.2: 0.44 0.07 0.01 0.05 0.10 0.00 0.20 0.23
7.4: 0.48 0.08 0.01 0.06 0.11 0.00 0.22 0.26
7.6: 0.43 0.08 0.01 0.06 0.08 0.00 0.18 0.24
7.8: 0.41 0.08 0.01 0.06 0.07 0.00 0.19 0.22
8.0: 0.29 0.06 0.00 0.04 0.05 0.00 0.14 0.15
8.2: 0.29 0.06 0.00 0.04 0.05 0.00 0.12 0.17
8.4: 0.30 0.06 0.00 0.05 0.05 0.00 0.12 0.17
8.6: 0.35 0.07 0.00 0.05 0.07 0.00 0.15 0.20
8.8: 0.43 0.09 0.00 0.07 0.07 0.00 0.22 0.21
9.0: 0.38 0.08 0.00 0.07 0.04 0.00 0.23 0.16
9.2: 0.32 0.06 0.00 0.05 0.03 0.00 0.18 0.14

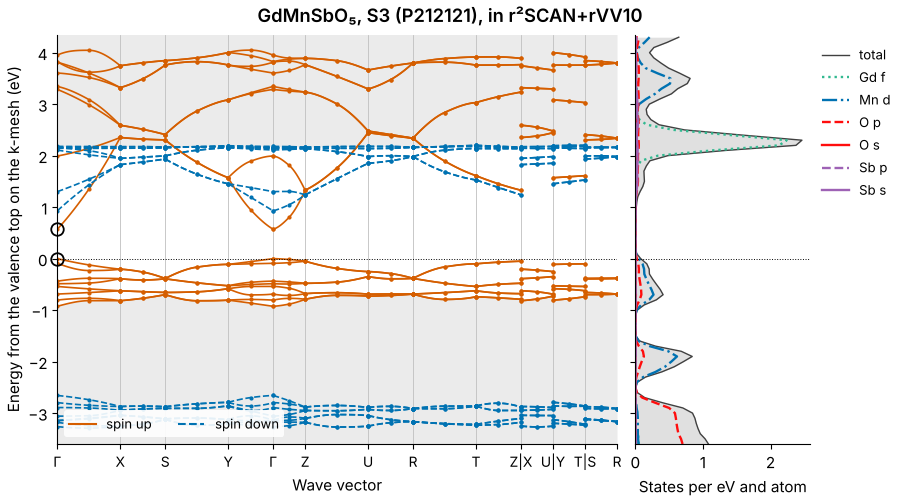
Bands and density of states of S3, in its cell of 32 atoms. The gap is 0.57 eV and direct. The valence top lies at Γ with most weight on Mn d, and the conduction bottom at Γ with most on Sb s. Dots are calculated levels and lines join them in order of energy; only 16 bands round the valence top were kept for each spin, and any others lie in the grey areas. Rings mark the band edges.
